# The electronic structure of CaSm5Po4P3, state by state

The nominal charges in CaSm5Po4P3 are Ca +2, Sm +3, Po -2 and P -3. A search with the open learned potential PET-MAD (pet-mad-s v1.6.0), an open potential that learned r²SCAN found its low states, of which a few were chosen to stand for the rest. The states were relaxed in DFT (VASP 6.6.1, r²SCAN+rVV10, PAW, a cutoff of 600 eV, no spin-orbit coupling and no U), keeping their symmetry. They were picked by the potential's energies, as the lowest states of the close polymorphs and of some unlike ones, with samples of the orderings, so some low states are left out. The relaxations used a coarser k-mesh than the final energies and bands. The 4f electrons of Sm were held in the core. A structure is given by its space group, its conventional cell in Å and degrees, and one atom of each site, with its Wyckoff position and fractional coordinates. Wave vectors and meshes refer to the primitive cell that was calculated, which isn't always the one printed. An atom's neighbours are those within 1.2 times the distance of its nearest, with each distance scaled by the two atoms' covalent radii, and any within the sum of those radii.

F1-SQS, a special quasirandom structure of polymorph S1, has 52 atoms in the cell that was calculated.
The relaxation didn't finish. Its last structure:
P1; a 8.506, b 8.515, c 25.711, α 82.6, β 83.1, γ 60.7
Ca 0.006 0.012 0.771
Ca 0.299 0.312 0.923
Ca 0.914 0.412 0.218
Ca 0.104 0.591 0.087
Sm 0.806 0.820 0.929
Sm 0.054 0.035 0.505
Sm 0.422 0.907 0.224
Sm 0.099 0.134 0.092
Sm 0.500 0.025 0.772
Sm 0.370 0.875 0.360
Sm 0.297 0.849 0.923
Sm 0.200 0.280 0.609
Sm 0.897 0.915 0.222
Sm 0.604 0.113 0.093
Sm 0.885 0.867 0.356
Sm 0.509 0.530 0.520
Sm 0.633 0.600 0.089
Sm 0.010 0.517 0.777
Sm 0.893 0.355 0.354
Sm 0.842 0.300 0.922
Sm 0.802 0.749 0.624
Sm 0.426 0.392 0.225
Sm 0.504 0.539 0.768
Sm 0.364 0.356 0.363
Po 0.659 0.175 0.850
Po 0.260 0.753 0.151
Po 0.444 0.978 0.008
Po 0.449 0.928 0.548
Po 0.689 0.176 0.438
Po 0.961 0.965 0.009
Po 0.352 0.887 0.693
Po 0.712 0.177 0.596
Po 0.708 0.677 0.429
Po 0.160 0.671 0.854
Po 0.960 0.456 0.004
Po 0.350 0.385 0.703
Po 0.193 0.676 0.437
Po 0.652 0.667 0.854
Po 0.466 0.466 0.002
Po 0.860 0.374 0.699
P 0.838 0.850 0.724
P 0.557 0.556 0.286
P 0.160 0.166 0.856
P 0.757 0.766 0.149
P 0.567 0.052 0.290
P 0.760 0.261 0.150
P 0.879 0.368 0.555
P 0.067 0.046 0.285
P 0.269 0.251 0.152
P 0.146 0.621 0.573
P 0.066 0.561 0.288
P 0.189 0.178 0.416
Ca has 5 or 6 Po/P at 2.86–3.35 Å (uncounted ones from 3.38); Sm has 6 or 7 Po/P at 2.73–3.69 Å (uncounted ones from 3.49); Po–P contacts of 2.69 Å.
By those neighbours, the Ca polyhedra share corners and edges with one another and form chains; the Sm polyhedra share corners, edges and faces with one another and form a three-dimensional network. All the bonds between cations and anions together form a three-dimensional network.
Volume 30.89 Å³/atom. Energy +138.9 meV/atom above DFT's lowest, where the learned potential had +119.4 above its own lowest of these.
On the final k-mesh, 5×5×2, the largest force is 0.595 eV/Å.
It is a metal, with 0.199 states per eV and atom at the Fermi level, whose weight in the atoms' spheres is 61% Sm d, 19% Po p, 7% P p, 5% Po d and 3% Ca d.
The relaxation and the bands in r²SCAN+rVV10 took 35178 s on 16 CPU cores (AMD EPYC), not counting earlier runs of it.

F2-1, one ordering of polymorph F2, has 52 atoms in the cell that was calculated.
Its relaxation, from the learned potential's structure, with the volume in Å³/atom, the pressure in GPa, the largest force in eV/Å and the energy in meV/atom above the last step's:
28.337 +8.57 7.862 +294.48
28.854 +7.48 7.888 +286.48
29.091 +6.55 7.533 +258.04
29.581 +4.88 6.497 +214.68
29.888 +3.93 5.444 +175.75
29.980 +3.52 4.765 +135.02
30.067 +3.14 4.255 +103.14
30.240 +2.54 3.394 +71.83
30.385 +1.87 2.743 +44.77
30.571 +1.38 2.451 +30.09
30.707 +0.81 1.714 +15.07
30.812 +0.47 1.183 +5.48
30.669 +0.41 0.698 +1.39
30.669 +0.40 0.701 +1.39
31.286 -0.49 0.717 +4.04
30.664 +0.44 0.463 -0.03
30.822 +0.10 0.451 -1.58
30.955 -0.13 0.755 +0.15
30.854 -0.04 0.495 -1.56
30.762 +0.16 0.878 +2.31
30.785 +0.11 0.469 -1.14
30.854 -0.06 0.491 -1.56
30.240 +0.98 0.491 +0.88
30.882 +0.01 0.617 -1.94
30.913 -0.06 0.598 +1.32
30.843 -0.09 0.478 -1.33
30.855 0.00 0.705 -0.39
30.803 +0.15 0.901 +1.54
30.800 +0.01 0.491 -0.93
30.849 +0.06 0.652 -0.87
30.826 +0.01 0.407 -1.68
30.933 -0.27 0.598 0.00
The relaxation didn't finish. Its last structure:
P1; a 8.489, b 8.495, c 25.884, α 81.0, β 85.7, γ 60.6
Ca 0.286 0.294 0.985
Ca 0.787 0.295 0.985
Ca 0.787 0.793 0.985
Ca 0.288 0.795 0.985
Sm 0.122 0.420 0.400
Sm 0.951 0.603 0.694
Sm 0.120 0.188 0.862
Sm 0.954 0.403 0.108
Sm 0.951 0.671 0.558
Sm 0.633 0.500 0.266
Sm 0.952 0.104 0.695
Sm 0.119 0.688 0.862
Sm 0.955 0.901 0.105
Sm 0.949 0.168 0.561
Sm 0.619 0.925 0.399
Sm 0.451 0.104 0.694
Sm 0.620 0.688 0.862
Sm 0.455 0.901 0.108
Sm 0.451 0.170 0.558
Sm 0.130 0.000 0.269
Sm 0.452 0.604 0.695
Sm 0.620 0.187 0.862
Sm 0.454 0.401 0.107
Sm 0.448 0.670 0.562
Po 0.786 0.397 0.776
Po 0.794 0.705 0.188
Po 0.930 0.765 0.322
Po 0.776 0.536 0.482
Po 0.285 0.397 0.775
Po 0.282 0.685 0.192
Po 0.929 0.239 0.351
Po 0.288 0.544 0.483
Po 0.286 0.898 0.776
Po 0.289 0.195 0.191
Po 0.432 0.276 0.322
Po 0.277 0.036 0.482
Po 0.785 0.897 0.775
Po 0.786 0.186 0.192
Po 0.417 0.747 0.352
Po 0.787 0.041 0.483
P 0.122 0.596 0.050
P 0.953 0.495 0.914
P 0.117 0.302 0.630
P 0.620 0.595 0.050
P 0.453 0.495 0.914
P 0.118 0.803 0.630
P 0.621 0.097 0.049
P 0.453 0.995 0.914
P 0.617 0.802 0.630
P 0.121 0.097 0.050
P 0.953 0.995 0.914
P 0.618 0.304 0.630
Ca has 6 P at 2.95–3.08 Å; Sm has 6 Po/P at 2.79–3.35 Å.
By those neighbours, the Ca polyhedra share edges with one another and form sheets; the Sm polyhedra share corners, edges and faces with one another and form sheets. All the bonds between cations and anions together form a three-dimensional network.

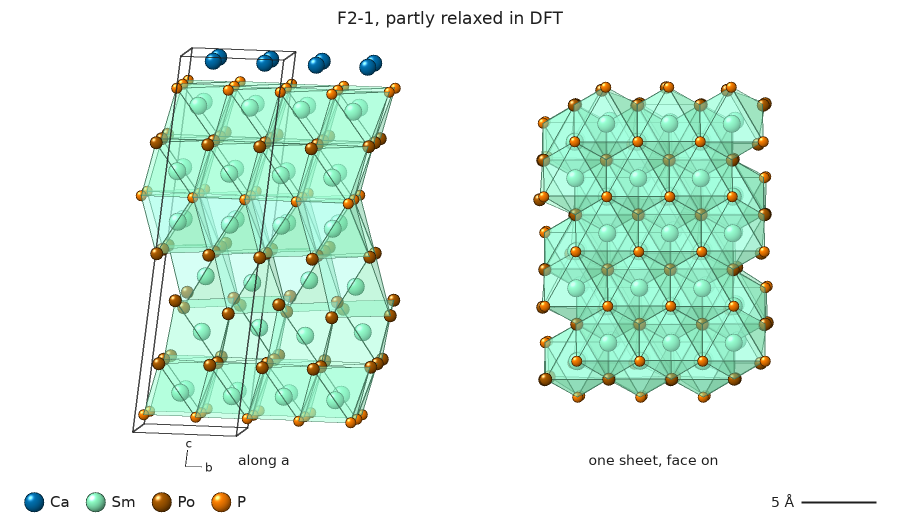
F2-1, partly relaxed in DFT, seen along a (left) and as one sheet, face on (right), with its conventional cell outlined. Polyhedra are drawn round Sm, and the bonds of Ca are left out.

Volume 30.88 Å³/atom. Energy +49.2 meV/atom above DFT's lowest, where the learned potential had +2.8 above its own lowest of these.
On the final k-mesh, 5×5×2, the largest force is 0.614 eV/Å.
It is a metal, with 0.255 states per eV and atom at the Fermi level, whose weight in the atoms' spheres is 49% Po p and 42% Sm d.
The relaxation and the bands in r²SCAN+rVV10 took 23516 s on 16 CPU cores (AMD EPYC), not counting earlier runs of it.
The density of states per eV and atom, smeared by 0.1 eV, against the energy in eV from the Fermi level. An orbital's share counts only what lies in the atoms' spheres. Energies with no states are left out. Columns: total, P p, Sm d, Po p.
-5.0: 0.06 0.00 0.00 0.02
-4.8: 0.14 0.00 0.01 0.04
-4.6: 0.21 0.00 0.01 0.06
-4.4: 0.26 0.01 0.01 0.07
-4.2: 0.34 0.01 0.02 0.09
-4.0: 0.44 0.01 0.03 0.12
-3.8: 0.49 0.01 0.03 0.14
-3.6: 0.51 0.02 0.04 0.13
-3.4: 0.66 0.03 0.05 0.15
-3.2: 0.71 0.04 0.06 0.15
-3.0: 1.04 0.06 0.11 0.21
-2.8: 1.06 0.06 0.12 0.23
-2.6: 1.09 0.08 0.12 0.20
-2.4: 0.96 0.08 0.09 0.17
-2.2: 1.14 0.10 0.12 0.19
-2.0: 1.00 0.09 0.10 0.18
-1.8: 1.07 0.09 0.11 0.21
-1.6: 1.05 0.09 0.11 0.22
-1.4: 1.00 0.09 0.11 0.19
-1.2: 0.90 0.08 0.09 0.18
-1.0: 0.55 0.04 0.04 0.15
-0.8: 0.35 0.01 0.03 0.12
-0.6: 0.36 0.01 0.03 0.13
-0.4: 0.30 0.01 0.03 0.11
-0.2: 0.32 0.01 0.04 0.11
0.0: 0.24 0.00 0.05 0.07
0.2: 0.26 0.00 0.10 0.03
0.4: 0.17 0.00 0.07 0.01
0.6: 0.17 0.00 0.07 0.01
0.8: 0.26 0.00 0.10 0.01
1.0: 0.29 0.00 0.12 0.01
1.2: 0.62 0.01 0.26 0.02
1.4: 0.46 0.00 0.21 0.02
1.6: 0.63 0.01 0.28 0.02
1.8: 0.62 0.01 0.28 0.02
2.0: 0.76 0.01 0.36 0.02
2.2: 0.87 0.01 0.41 0.03
2.4: 0.86 0.01 0.43 0.03
2.6: 0.93 0.01 0.48 0.02
2.8: 1.06 0.01 0.55 0.03
3.0: 1.01 0.01 0.53 0.03

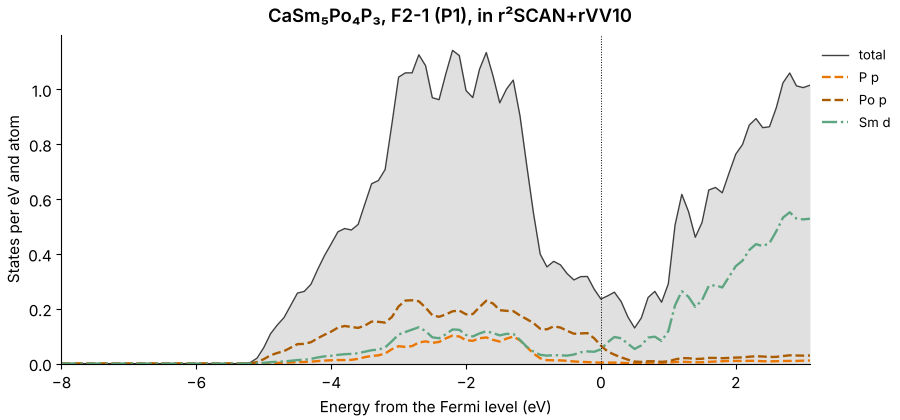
Density of states of F2-1, smeared by 0.1 eV. It is a metal. No bands along a path were calculated for this cell of 52 atoms.

F2-38, an ordering of polymorph F2, has 52 atoms in the cell that was calculated.
Its relaxation, from the learned potential's structure, with the volume in Å³/atom, the pressure in GPa, the largest force in eV/Å and the energy in meV/atom above the last step's:
28.613 +7.47 3.286 +216.75
29.161 +6.23 3.273 +204.98
29.294 +5.43 3.045 +157.25
29.431 +4.61 2.397 +110.24
29.490 +4.11 1.887 +75.17
29.570 +3.57 1.542 +50.27
29.737 +2.91 1.239 +33.11
29.971 +2.12 0.955 +19.89
30.105 +1.67 0.753 +9.29
30.436 +0.78 0.465 +3.94
30.788 +0.14 0.446 +1.30
30.974 -0.20 0.374 +0.15
31.023 -0.18 0.284 -0.15
30.799 +0.13 0.574 +1.11
30.743 +0.21 0.321 +0.35
30.771 +0.18 0.350 -0.22
30.833 +0.08 0.212 -0.41
30.787 +0.10 0.233 -0.10
30.943 -0.07 0.335 +1.14
30.865 +0.04 0.294 -0.26
30.903 -0.06 0.291 +0.57
30.866 0.00 0.234 -0.54
30.895 +0.01 0.178 -0.62
30.895 0.00 0.178 -0.57
30.283 +1.17 0.504 +3.58
30.807 +0.04 0.484 +2.54
30.883 0.00 0.477 +1.07
30.927 -0.05 0.887 +1.91
30.769 +0.19 0.529 +1.17
30.721 +0.14 0.507 +1.03
30.983 -0.16 0.446 +1.10
30.965 -0.05 0.343 0.00
The relaxation didn't finish. Its last structure:
P1; a 8.510, b 8.553, c 25.698, α 80.5, β 85.5, γ 60.6
Ca 0.722 0.750 0.971
Ca 0.202 0.723 0.975
Ca 0.231 0.236 0.969
Ca 0.712 0.213 0.973
Sm 0.870 0.163 0.405
Sm 0.037 0.714 0.705
Sm 0.893 0.944 0.846
Sm 0.062 0.505 0.110
Sm 0.045 0.765 0.566
Sm 0.363 0.230 0.276
Sm 0.063 0.169 0.701
Sm 0.874 0.467 0.853
Sm 0.036 0.983 0.117
Sm 0.047 0.270 0.565
Sm 0.374 0.674 0.403
Sm 0.563 0.169 0.700
Sm 0.377 0.475 0.851
Sm 0.560 0.004 0.111
Sm 0.538 0.277 0.563
Sm 0.864 0.727 0.276
Sm 0.538 0.714 0.706
Sm 0.388 0.942 0.847
Sm 0.539 0.478 0.116
Sm 0.552 0.752 0.570
Po 0.881 0.362 0.043
Po 0.214 0.122 0.188
Po 0.070 0.909 0.323
Po 0.222 0.972 0.487
Po 0.719 0.121 0.199
Po 0.068 0.391 0.358
Po 0.700 0.971 0.491
Po 0.379 0.859 0.045
Po 0.716 0.327 0.773
Po 0.717 0.619 0.187
Po 0.571 0.410 0.323
Po 0.719 0.475 0.484
Po 0.217 0.329 0.773
Po 0.220 0.623 0.199
Po 0.574 0.899 0.359
Po 0.202 0.477 0.486
P 0.216 0.827 0.771
P 0.049 0.596 0.907
P 0.881 0.065 0.633
P 0.387 0.360 0.048
P 0.716 0.827 0.771
P 0.548 0.595 0.909
P 0.883 0.560 0.634
P 0.550 0.100 0.901
P 0.381 0.564 0.635
P 0.883 0.860 0.048
P 0.050 0.095 0.903
P 0.383 0.062 0.632
Ca has 6 Po/P at 2.88–3.20 Å; Sm has 6 Po/P at 2.77–3.32 Å.
By those neighbours, the Ca polyhedra share edges with one another and form sheets; the Sm polyhedra share corners, edges and faces with one another and form sheets. All the bonds between cations and anions together form a three-dimensional network.

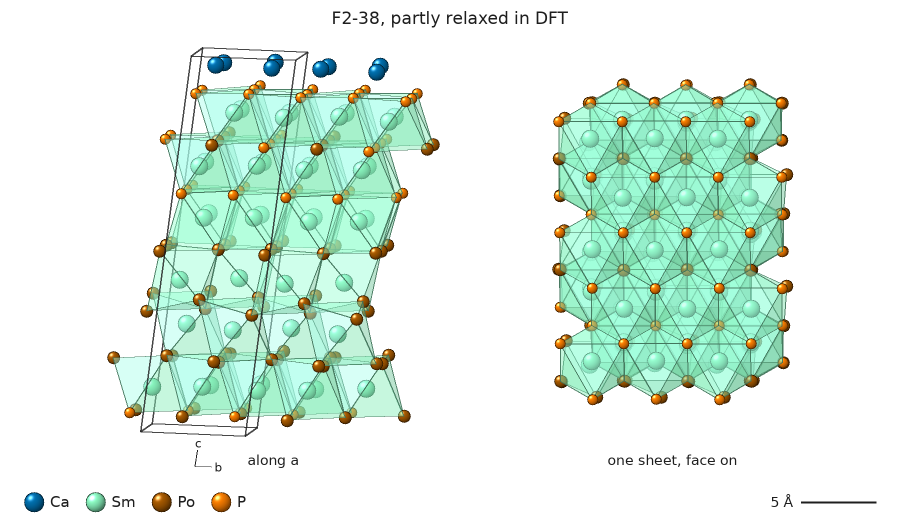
F2-38, partly relaxed in DFT, seen along a (left) and as one sheet, face on (right), with its conventional cell outlined. Polyhedra are drawn round Sm, and the bonds of Ca are left out.

Volume 30.89 Å³/atom. Energy +38.3 meV/atom above DFT's lowest, where the learned potential had +14.9 above its own lowest of these.
On the final k-mesh, 5×5×2, the largest force is 0.191 eV/Å.
It is a metal, with 0.126 states per eV and atom at the Fermi level, whose weight in the atoms' spheres is 53% Po p, 36% Sm d and 3% P p.
The relaxation and the bands in r²SCAN+rVV10 took 36922 s on 16 CPU cores (Intel(R) Xeon(R) Processor), not counting earlier runs of it.
The density of states per eV and atom, smeared by 0.1 eV, against the energy in eV from the Fermi level. An orbital's share counts only what lies in the atoms' spheres. Energies with no states are left out. Columns: total, Po p, P p, Sm d.
-4.8: 0.01 0.00 0.00 0.00
-4.6: 0.07 0.02 0.00 0.00
-4.4: 0.17 0.04 0.01 0.01
-4.2: 0.34 0.08 0.01 0.02
-4.0: 0.50 0.13 0.01 0.03
-3.8: 0.63 0.17 0.02 0.04
-3.6: 0.70 0.19 0.02 0.04
-3.4: 0.70 0.17 0.03 0.05
-3.2: 0.84 0.19 0.04 0.06
-3.0: 0.80 0.18 0.04 0.06
-2.8: 0.82 0.18 0.05 0.09
-2.6: 1.00 0.18 0.07 0.12
-2.4: 1.20 0.20 0.10 0.16
-2.2: 1.15 0.21 0.09 0.14
-2.0: 1.19 0.20 0.11 0.14
-1.8: 1.30 0.21 0.13 0.14
-1.6: 1.23 0.22 0.12 0.12
-1.4: 1.01 0.22 0.08 0.09
-1.2: 0.67 0.18 0.04 0.06
-1.0: 0.51 0.16 0.02 0.04
-0.8: 0.39 0.14 0.01 0.04
-0.6: 0.37 0.14 0.01 0.03
-0.4: 0.29 0.12 0.01 0.03
-0.2: 0.19 0.08 0.00 0.02
0.0: 0.12 0.03 0.00 0.02
0.2: 0.09 0.01 0.00 0.03
0.4: 0.20 0.01 0.00 0.07
0.6: 0.21 0.01 0.00 0.08
0.8: 0.31 0.01 0.00 0.13
1.0: 0.28 0.01 0.00 0.11
1.2: 0.37 0.01 0.01 0.15
1.4: 0.46 0.02 0.01 0.19
1.6: 0.55 0.02 0.01 0.24
1.8: 0.68 0.02 0.01 0.31
2.0: 0.74 0.02 0.01 0.34
2.2: 0.83 0.03 0.01 0.40
2.4: 0.95 0.03 0.01 0.47
2.6: 0.96 0.02 0.01 0.49
2.8: 0.99 0.03 0.01 0.51
3.0: 0.95 0.03 0.01 0.48

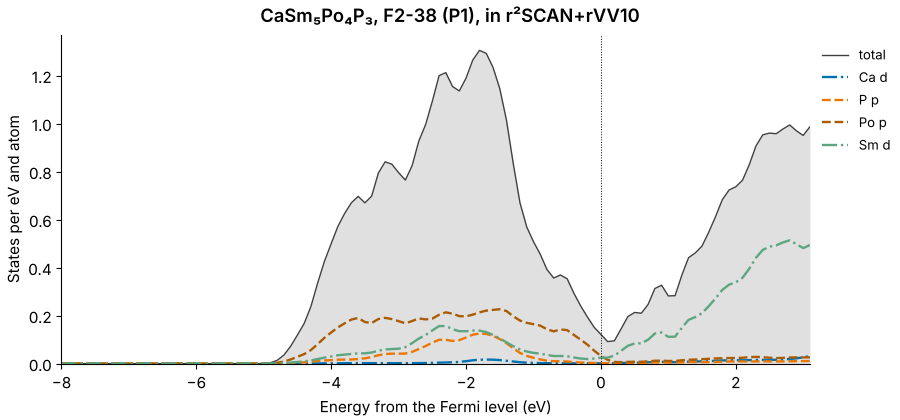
Density of states of F2-38, smeared by 0.1 eV. It is a metal. No bands along a path were calculated for this cell of 52 atoms.

F2-5, an ordering of polymorph F2, has 52 atoms in the cell that was calculated.
Its relaxation, from the learned potential's structure, with the volume in Å³/atom, the pressure in GPa, the largest force in eV/Å and the energy in meV/atom above the last step's:
28.394 +8.63 8.214 +308.06
28.927 +7.65 8.270 +301.91
29.229 +6.54 7.883 +275.82
29.679 +5.02 6.652 +229.12
29.927 +4.10 5.791 +193.59
30.068 +3.55 5.061 +162.62
30.172 +3.12 4.518 +130.75
30.210 +2.75 3.826 +98.27
30.399 +2.10 3.367 +70.66
30.601 +1.46 2.672 +50.49
30.802 +0.82 2.097 +29.34
30.881 +0.56 1.710 +19.82
30.881 +0.55 1.711 +19.82
30.267 +1.61 1.625 +22.45
30.836 +0.57 1.223 +12.89
30.967 +0.23 0.702 +5.11
30.806 +0.40 0.774 +2.93
30.923 +0.06 0.387 +2.42
30.940 -0.07 0.722 +2.69
30.987 -0.08 0.605 +1.96
30.927 0.00 0.424 +0.47
30.891 +0.06 0.397 +0.51
30.795 +0.27 0.749 +2.35
30.982 -0.21 0.362 -0.06
30.807 +0.14 0.416 +0.79
30.778 +0.20 0.640 +2.68
30.883 +0.04 0.567 +0.62
30.774 +0.16 0.456 +1.63
30.873 +0.07 0.495 +0.78
30.982 -0.21 0.362 -0.09
30.366 +0.78 0.326 +0.97
31.038 -0.24 0.349 -0.81
30.912 +0.03 0.464 +0.50
30.700 +0.33 0.476 +1.15
30.855 -0.03 0.554 +1.63
30.777 +0.09 0.355 -0.26
30.718 +0.32 0.464 +1.05
30.810 +0.14 0.416 -0.23
30.852 -0.03 0.528 -0.56
30.805 +0.08 0.500 0.00
The relaxation didn't finish. Its last structure:
P1; a 8.536, b 8.541, c 25.771, α 80.6, β 85.5, γ 60.5
Ca 0.255 0.310 0.978
Ca 0.800 0.310 0.977
Ca 0.800 0.766 0.977
Ca 0.285 0.794 0.983
Sm 0.124 0.423 0.402
Sm 0.951 0.603 0.695
Sm 0.128 0.171 0.854
Sm 0.952 0.396 0.109
Sm 0.949 0.674 0.559
Sm 0.629 0.491 0.269
Sm 0.974 0.089 0.701
Sm 0.128 0.699 0.854
Sm 0.971 0.888 0.109
Sm 0.945 0.172 0.566
Sm 0.621 0.923 0.403
Sm 0.440 0.092 0.700
Sm 0.599 0.700 0.854
Sm 0.445 0.885 0.111
Sm 0.453 0.170 0.563
Sm 0.132 0.003 0.271
Sm 0.440 0.624 0.701
Sm 0.617 0.187 0.862
Sm 0.443 0.417 0.109
Sm 0.451 0.665 0.565
Po 0.784 0.396 0.775
Po 0.790 0.696 0.190
Po 0.933 0.774 0.325
Po 0.776 0.536 0.483
Po 0.286 0.396 0.775
Po 0.276 0.683 0.196
Po 0.921 0.253 0.355
Po 0.288 0.537 0.488
Po 0.618 0.098 0.041
Po 0.296 0.190 0.187
Po 0.424 0.265 0.323
Po 0.275 0.037 0.485
Po 0.783 0.899 0.775
Po 0.782 0.179 0.193
Po 0.432 0.748 0.352
Po 0.786 0.052 0.485
P 0.119 0.594 0.050
P 0.951 0.499 0.904
P 0.117 0.302 0.632
P 0.620 0.592 0.049
P 0.449 0.498 0.912
P 0.117 0.803 0.632
P 0.285 0.899 0.772
P 0.450 0.993 0.912
P 0.617 0.802 0.633
P 0.118 0.093 0.049
P 0.955 0.993 0.912
P 0.617 0.303 0.633
Ca has 6 Po/P at 2.92–3.15 Å; Sm has 6 Po/P at 2.79–3.34 Å.
By those neighbours, the Ca polyhedra share edges with one another and form sheets; the Sm polyhedra share corners, edges and faces with one another and form sheets. All the bonds between cations and anions together form a three-dimensional network.

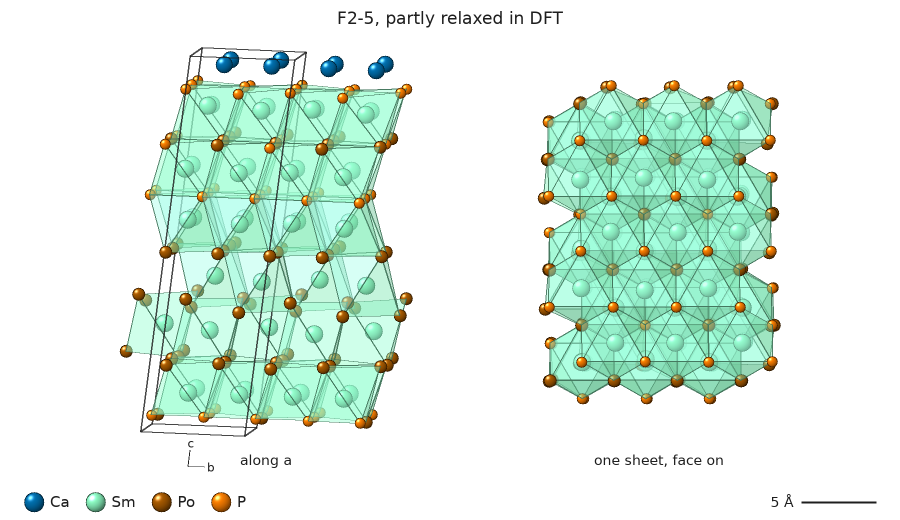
F2-5, partly relaxed in DFT, seen along a (left) and as one sheet, face on (right), with its conventional cell outlined. Polyhedra are drawn round Sm, and the bonds of Ca are left out.

Volume 31.04 Å³/atom. Energy +43.3 meV/atom above DFT's lowest, where the learned potential had +5.9 above its own lowest of these.
On the final k-mesh, 5×5×2, the largest force is 0.347 eV/Å.
It is a metal, with 0.178 states per eV and atom at the Fermi level, whose weight in the atoms' spheres is 52% Po p and 39% Sm d.
The relaxation and the bands in r²SCAN+rVV10 took 28021 s on 16 CPU cores (AMD EPYC), not counting earlier runs of it.
The density of states per eV and atom, smeared by 0.1 eV, against the energy in eV from the Fermi level. An orbital's share counts only what lies in the atoms' spheres. Energies with no states are left out. Columns: total, P p, Sm d, Po p.
-5.0: 0.01 0.00 0.00 0.00
-4.8: 0.05 0.00 0.00 0.01
-4.6: 0.17 0.00 0.01 0.04
-4.4: 0.19 0.01 0.01 0.05
-4.2: 0.33 0.01 0.02 0.08
-4.0: 0.46 0.01 0.03 0.12
-3.8: 0.58 0.02 0.04 0.15
-3.6: 0.62 0.02 0.04 0.16
-3.4: 0.69 0.03 0.05 0.17
-3.2: 0.81 0.04 0.06 0.18
-3.0: 0.87 0.05 0.08 0.19
-2.8: 0.98 0.06 0.11 0.21
-2.6: 1.01 0.07 0.11 0.19
-2.4: 1.08 0.09 0.13 0.18
-2.2: 1.15 0.10 0.13 0.20
-2.0: 1.14 0.10 0.13 0.20
-1.8: 1.21 0.11 0.12 0.21
-1.6: 1.30 0.12 0.13 0.23
-1.4: 1.03 0.09 0.10 0.21
-1.2: 0.71 0.04 0.06 0.20
-1.0: 0.39 0.02 0.03 0.13
-0.8: 0.38 0.01 0.03 0.14
-0.6: 0.35 0.01 0.03 0.13
-0.4: 0.29 0.01 0.03 0.12
-0.2: 0.25 0.00 0.03 0.09
0.0: 0.16 0.00 0.03 0.05
0.2: 0.18 0.00 0.06 0.02
0.4: 0.22 0.00 0.09 0.01
0.6: 0.20 0.00 0.08 0.01
0.8: 0.29 0.00 0.11 0.01
1.0: 0.21 0.00 0.08 0.01
1.2: 0.42 0.01 0.17 0.01
1.4: 0.53 0.01 0.23 0.02
1.6: 0.66 0.01 0.29 0.02
1.8: 0.68 0.01 0.31 0.02
2.0: 0.70 0.01 0.33 0.02
2.2: 0.89 0.01 0.43 0.02
2.4: 0.99 0.01 0.49 0.03
2.6: 0.93 0.01 0.48 0.03
2.8: 1.02 0.01 0.53 0.03
3.0: 1.06 0.01 0.56 0.03

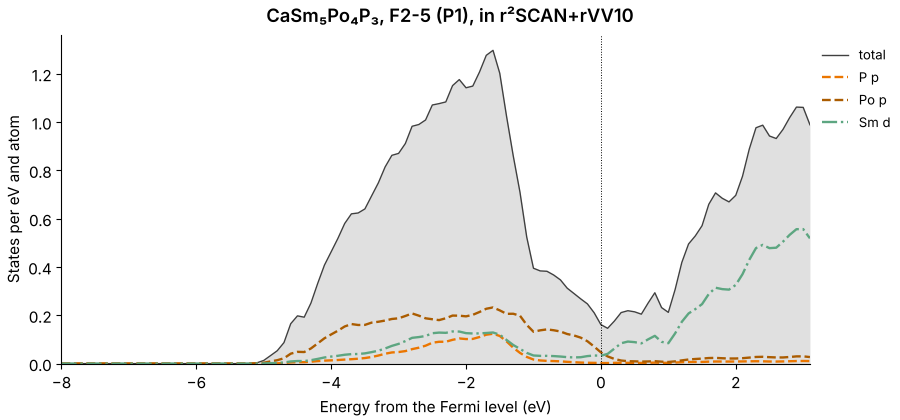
Density of states of F2-5, smeared by 0.1 eV. It is a metal. No bands along a path were calculated for this cell of 52 atoms.

F2-69, an ordering of polymorph F2, has 52 atoms in the cell that was calculated.
The relaxation didn't finish. Its last structure:
P1; a 8.526, b 8.552, c 25.584, α 80.5, β 85.3, γ 60.5
Ca 0.279 0.265 0.980
Ca 0.813 0.280 0.982
Ca 0.766 0.806 0.974
Ca 0.282 0.826 0.980
Sm 0.132 0.427 0.402
Sm 0.978 0.587 0.699
Sm 0.128 0.191 0.846
Sm 0.942 0.385 0.113
Sm 0.940 0.680 0.562
Sm 0.622 0.498 0.272
Sm 0.981 0.093 0.700
Sm 0.114 0.698 0.846
Sm 0.937 0.920 0.110
Sm 0.947 0.173 0.565
Sm 0.625 0.922 0.404
Sm 0.426 0.116 0.704
Sm 0.610 0.713 0.849
Sm 0.463 0.890 0.110
Sm 0.461 0.162 0.566
Sm 0.135 0.997 0.272
Sm 0.428 0.614 0.706
Sm 0.615 0.184 0.848
Sm 0.472 0.389 0.108
Sm 0.454 0.665 0.567
Po 0.112 0.599 0.043
Po 0.779 0.404 0.773
Po 0.804 0.685 0.191
Po 0.930 0.771 0.322
Po 0.782 0.537 0.484
Po 0.453 0.489 0.918
Po 0.281 0.689 0.192
Po 0.922 0.251 0.357
Po 0.284 0.540 0.490
Po 0.293 0.196 0.189
Po 0.431 0.260 0.321
Po 0.281 0.040 0.485
Po 0.785 0.903 0.768
Po 0.775 0.182 0.198
Po 0.423 0.743 0.358
Po 0.790 0.050 0.485
P 0.949 0.499 0.904
P 0.119 0.304 0.632
P 0.623 0.592 0.049
P 0.286 0.399 0.772
P 0.118 0.806 0.633
P 0.622 0.094 0.049
P 0.284 0.901 0.772
P 0.450 0.998 0.908
P 0.618 0.800 0.635
P 0.120 0.089 0.052
P 0.954 0.994 0.906
P 0.620 0.302 0.633
Ca has 6 Po/P at 2.87–3.16 Å; Sm has 6 Po/P at 2.77–3.33 Å.
By those neighbours, the Ca polyhedra share edges with one another and form sheets; the Sm polyhedra share corners, edges and faces with one another and form sheets. All the bonds between cations and anions together form a three-dimensional network.
Volume 30.80 Å³/atom. Energy +49.5 meV/atom above DFT's lowest, where the learned potential had +19.6 above its own lowest of these.
On the final k-mesh, 5×5×2, the largest force is 0.321 eV/Å.
It is a metal, with 0.192 states per eV and atom at the Fermi level, whose weight in the atoms' spheres is 53% Po p, 36% Sm d and 3% P p.
The relaxation and the bands in r²SCAN+rVV10 took 18946 s on 16 CPU cores (AMD EPYC), not counting earlier runs of it.

F3-1, one ordering of polymorph F3, has 52 atoms in the cell that was calculated.
Its relaxation, from the learned potential's structure, with the volume in Å³/atom, the pressure in GPa, the largest force in eV/Å and the energy in meV/atom above the last step's:
27.778 +8.45 7.647 +276.63
28.327 +7.23 7.612 +272.34
28.653 +6.27 7.312 +236.52
29.021 +4.96 6.560 +192.86
29.356 +3.92 5.547 +155.68
29.564 +3.20 4.724 +124.48
29.784 +2.54 4.018 +91.74
30.014 +1.98 3.493 +65.82
30.177 +1.61 2.956 +40.44
30.540 +0.84 2.091 +20.59
30.733 +0.38 1.534 +9.33
30.832 +0.09 1.038 +3.22
30.913 -0.20 0.616 -0.40
30.810 +0.01 0.592 +1.05
30.913 -0.22 0.615 -0.39
30.299 +0.86 0.559 +2.92
30.723 +0.27 0.864 +4.38
30.733 +0.20 0.806 +2.82
30.835 +0.03 1.192 +4.23
30.923 -0.17 1.077 +1.65
30.806 -0.02 0.576 -0.97
30.712 +0.19 0.748 +4.41
30.808 +0.03 0.603 -0.16
30.845 0.00 0.782 +1.96
30.740 +0.12 0.384 -0.95
30.838 -0.02 0.526 +0.51
30.741 +0.09 0.592 -0.47
30.897 -0.14 0.478 -0.16
30.766 +0.06 0.595 0.00
The relaxation didn't finish. Its last structure:
P1; a 7.415, b 8.435, c 26.149, α 99.1, β 98.0, γ 90.3
Ca 0.368 0.461 0.429
Ca 0.870 0.212 0.430
Ca 0.368 0.962 0.429
Ca 0.868 0.712 0.429
Sm 0.977 0.752 0.014
Sm 0.385 0.242 0.007
Sm 0.763 0.524 0.551
Sm 0.472 0.149 0.306
Sm 0.730 0.903 0.819
Sm 0.518 0.817 0.143
Sm 0.183 0.101 0.714
Sm 0.262 0.775 0.553
Sm 0.975 0.901 0.308
Sm 0.240 0.180 0.849
Sm 0.920 0.262 0.020
Sm 0.678 0.354 0.716
Sm 0.759 0.021 0.551
Sm 0.472 0.650 0.305
Sm 0.762 0.433 0.851
Sm 0.534 0.323 0.151
Sm 0.187 0.612 0.715
Sm 0.272 0.271 0.554
Sm 0.976 0.402 0.309
Sm 0.253 0.673 0.852
Po 0.962 0.816 0.639
Po 0.252 0.361 0.226
Po 0.679 0.009 0.054
Po 0.103 0.968 0.931
Po 0.481 0.057 0.640
Po 0.764 0.102 0.219
Po 0.204 0.059 0.094
Po 0.625 0.185 0.916
Po 0.973 0.317 0.637
Po 0.252 0.852 0.223
Po 0.648 0.538 0.052
Po 0.119 0.465 0.937
Po 0.486 0.577 0.638
Po 0.770 0.608 0.218
Po 0.191 0.528 0.091
Po 0.629 0.724 0.922
P 0.168 0.178 0.363
P 0.567 0.745 0.498
P 0.900 0.164 0.784
P 0.669 0.928 0.362
P 0.069 0.998 0.499
P 0.344 0.893 0.786
P 0.168 0.679 0.363
P 0.570 0.246 0.498
P 0.909 0.617 0.783
P 0.669 0.428 0.363
P 0.071 0.495 0.500
P 0.390 0.394 0.784
Ca has 6 P at 2.97–3.06 Å; Sm has 6 or 7 Po/P at 2.79–3.69 Å.
By those neighbours, the Ca polyhedra share edges with one another and form sheets; the Sm polyhedra share corners, edges and faces with one another and form sheets. All the bonds between cations and anions together form a three-dimensional network.

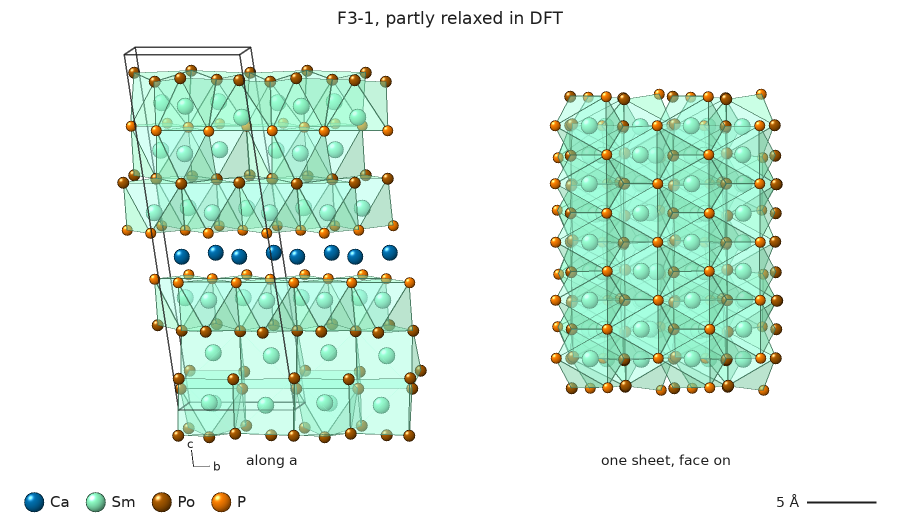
F3-1, partly relaxed in DFT, seen along a (left) and as one sheet, face on (right), with its conventional cell outlined. Polyhedra are drawn round Sm, and the bonds of Ca are left out.

Volume 30.74 Å³/atom. Energy +48.4 meV/atom above DFT's lowest, where the learned potential had +4.0 above its own lowest of these.
On the final k-mesh, 5×4×2, the largest force is 0.380 eV/Å.
It is a metal, with 0.094 states per eV and atom at the Fermi level, whose weight in the atoms' spheres is 56% Sm d, 33% Po p and 4% P p.
The relaxation and the bands in r²SCAN+rVV10 took 31957 s on 16 CPU cores (AMD EPYC), not counting earlier runs of it.
The density of states per eV and atom, smeared by 0.1 eV, against the energy in eV from the Fermi level. An orbital's share counts only what lies in the atoms' spheres. Energies with no states are left out. Columns: total, P p, Sm d, Po p.
-5.0: 0.01 0.00 0.00 0.00
-4.8: 0.08 0.00 0.00 0.02
-4.6: 0.13 0.00 0.01 0.04
-4.4: 0.21 0.00 0.01 0.06
-4.2: 0.38 0.01 0.02 0.11
-4.0: 0.53 0.01 0.03 0.16
-3.8: 0.61 0.01 0.04 0.18
-3.6: 0.62 0.01 0.04 0.19
-3.4: 0.71 0.02 0.05 0.20
-3.2: 0.71 0.02 0.05 0.18
-3.0: 0.76 0.03 0.07 0.18
-2.8: 0.96 0.05 0.10 0.21
-2.6: 0.95 0.06 0.11 0.20
-2.4: 0.95 0.06 0.11 0.21
-2.2: 1.03 0.08 0.12 0.19
-2.0: 1.07 0.09 0.13 0.20
-1.8: 1.14 0.10 0.14 0.20
-1.6: 1.06 0.10 0.13 0.18
-1.4: 1.06 0.11 0.12 0.18
-1.2: 1.11 0.13 0.10 0.16
-1.0: 0.81 0.08 0.07 0.16
-0.8: 0.53 0.04 0.04 0.15
-0.6: 0.41 0.02 0.04 0.14
-0.4: 0.20 0.01 0.02 0.07
-0.2: 0.09 0.00 0.01 0.03
0.0: 0.08 0.00 0.03 0.01
0.2: 0.14 0.00 0.06 0.01
0.4: 0.13 0.00 0.06 0.01
0.6: 0.21 0.00 0.09 0.01
0.8: 0.29 0.00 0.12 0.01
1.0: 0.27 0.00 0.11 0.01
1.2: 0.43 0.00 0.18 0.01
1.4: 0.56 0.00 0.24 0.02
1.6: 0.65 0.01 0.29 0.02
1.8: 0.71 0.01 0.32 0.02
2.0: 0.85 0.01 0.40 0.03
2.2: 0.95 0.01 0.46 0.03
2.4: 0.96 0.01 0.48 0.03
2.6: 1.02 0.01 0.51 0.03
2.8: 1.01 0.01 0.51 0.04
3.0: 0.96 0.01 0.49 0.03

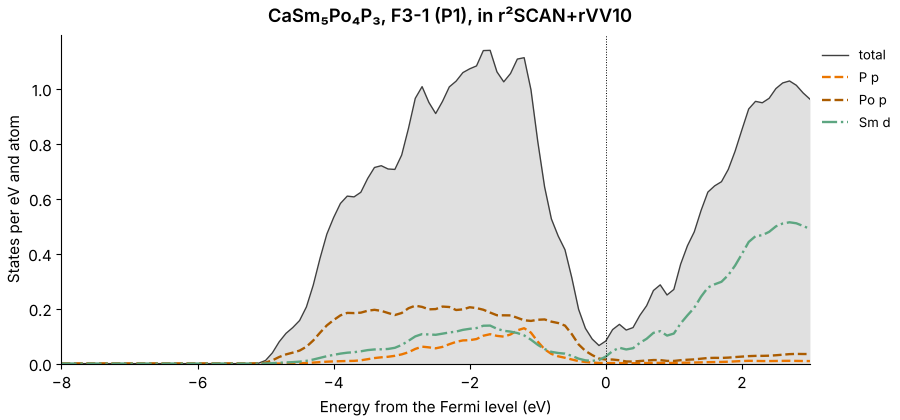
Density of states of F3-1, smeared by 0.1 eV. It is a metal. No bands along a path were calculated for this cell of 52 atoms.

F3-28, an ordering of polymorph F3, has 52 atoms in the cell that was calculated.
The relaxation didn't finish. Its last structure:
P1; a 7.427, b 8.509, c 26.129, α 99.4, β 97.7, γ 90.2
Ca 0.375 0.459 0.424
Ca 0.863 0.223 0.421
Ca 0.395 0.957 0.422
Ca 0.867 0.695 0.421
Sm 0.966 0.755 0.018
Sm 0.378 0.242 0.010
Sm 0.772 0.522 0.549
Sm 0.476 0.139 0.300
Sm 0.722 0.908 0.821
Sm 0.469 0.822 0.156
Sm 0.168 0.098 0.717
Sm 0.277 0.759 0.555
Sm 0.001 0.900 0.302
Sm 0.235 0.176 0.851
Sm 0.908 0.257 0.025
Sm 0.677 0.359 0.717
Sm 0.741 0.018 0.555
Sm 0.479 0.660 0.298
Sm 0.746 0.429 0.852
Sm 0.552 0.322 0.150
Sm 0.176 0.605 0.718
Sm 0.294 0.297 0.558
Sm 0.984 0.397 0.300
Sm 0.242 0.677 0.855
Po 0.969 0.809 0.637
Po 0.271 0.359 0.222
Po 0.650 0.003 0.056
Po 0.086 0.970 0.931
Po 0.476 0.060 0.641
Po 0.072 0.002 0.493
Po 0.775 0.096 0.214
Po 0.182 0.057 0.094
Po 0.622 0.189 0.919
Po 0.971 0.315 0.636
Po 0.645 0.541 0.052
Po 0.115 0.461 0.939
Po 0.492 0.591 0.642
Po 0.790 0.615 0.212
Po 0.182 0.521 0.095
Po 0.626 0.734 0.920
P 0.176 0.178 0.361
P 0.575 0.743 0.497
P 0.894 0.167 0.785
P 0.689 0.927 0.359
P 0.331 0.887 0.785
P 0.178 0.674 0.359
P 0.577 0.246 0.498
P 0.283 0.869 0.236
P 0.899 0.618 0.786
P 0.674 0.427 0.357
P 0.082 0.494 0.497
P 0.381 0.389 0.784
Ca has 6 Po/P at 2.84–3.21 Å; Sm has 5 to 7 Po/P at 2.65–3.65 Å (uncounted ones from 3.62).
By those neighbours, the Ca polyhedra share edges with one another and form sheets; the Sm polyhedra share corners, edges and faces with one another and form sheets. All the bonds between cations and anions together form a three-dimensional network.
Volume 31.04 Å³/atom. Energy +68.3 meV/atom above DFT's lowest, where the learned potential had +17.0 above its own lowest of these.
On the final k-mesh, 5×4×2, the largest force is 0.452 eV/Å.
The gap is 0.09 eV, and the smallest direct one 0.12 eV.
The valence top lies at k = (0.200, 0.000, 0.500) in the calculated cell's axes, and is 43% Po p, 27% P p, 21% Sm d and 4% Ca d. Its inverse masses along x, y and z are 0.39, 2.82 and 0.06 per electron mass.
The conduction bottom lies at k = (0.000, 0.250, 0.000) in the calculated cell's axes, and is 78% Sm d, 13% Po p and 3% Po d. Its inverse masses along x, y and z are 2.73, -0.28 and 0.45 per electron mass.
The relaxation and the bands in r²SCAN+rVV10 took 24394 s on 16 CPU cores (AMD EPYC), not counting earlier runs of it.

F3-6, an ordering of polymorph F3, has 52 atoms in the cell that was calculated.
The relaxation didn't finish. Its last structure:
P1; a 7.421, b 8.496, c 26.066, α 99.1, β 98.1, γ 90.1
Ca 0.622 0.046 0.563
Ca 0.141 0.783 0.563
Ca 0.620 0.518 0.564
Ca 0.124 0.285 0.566
Sm 0.028 0.738 0.989
Sm 0.617 0.235 0.997
Sm 0.228 0.974 0.445
Sm 0.496 0.847 0.698
Sm 0.266 0.077 0.182
Sm 0.495 0.684 0.864
Sm 0.777 0.383 0.294
Sm 0.732 0.234 0.439
Sm 0.037 0.579 0.696
Sm 0.771 0.327 0.158
Sm 0.083 0.239 0.982
Sm 0.334 0.607 0.294
Sm 0.248 0.472 0.441
Sm 0.527 0.345 0.693
Sm 0.246 0.578 0.157
Sm 0.463 0.178 0.849
Sm 0.814 0.887 0.284
Sm 0.722 0.714 0.441
Sm 0.044 0.119 0.696
Sm 0.754 0.820 0.150
Po 0.826 0.817 0.634
Po 0.047 0.175 0.355
Po 0.742 0.143 0.772
Po 0.336 0.960 0.947
Po 0.913 0.038 0.073
Po 0.221 0.885 0.786
Po 0.804 0.966 0.908
Po 0.376 0.267 0.087
Po 0.021 0.681 0.362
Po 0.743 0.628 0.775
Po 0.353 0.489 0.952
Po 0.883 0.524 0.067
Po 0.513 0.945 0.357
Po 0.243 0.400 0.786
Po 0.807 0.422 0.906
Po 0.368 0.803 0.083
P 0.427 0.250 0.497
P 0.105 0.372 0.221
P 0.326 0.567 0.636
P 0.530 0.441 0.367
P 0.932 0.502 0.497
P 0.652 0.101 0.216
P 0.835 0.318 0.637
P 0.428 0.751 0.499
P 0.092 0.827 0.218
P 0.328 0.068 0.636
P 0.921 0.003 0.496
P 0.613 0.602 0.220
Ca has 6 Po/P at 2.87–3.16 Å; Sm has 6 or 7 Po/P at 2.77–3.63 Å.
By those neighbours, the Ca polyhedra share edges with one another and form sheets; the Sm polyhedra share corners, edges and faces with one another and form sheets. All the bonds between cations and anions together form a three-dimensional network.
Volume 30.88 Å³/atom. Energy +58.4 meV/atom above DFT's lowest, where the learned potential had +9.7 above its own lowest of these.
On the final k-mesh, 5×4×2, the largest force is 0.419 eV/Å.
The gap is 0.04 eV, and the smallest direct one 0.08 eV.
The valence top lies at k = (0.000, 0.000, 0.000) in the calculated cell's axes, and is 66% Po p, 16% Sm d and 14% P p. Its inverse masses along x, y and z are 1.56, 4.77 and 2.78 per electron mass.
The conduction bottom lies at k = (0.000, 0.250, 0.000) in the calculated cell's axes, and is 81% Sm d, 10% Po p and 3% Po d. Its inverse masses along x, y and z are 3.70, -0.15 and 0.08 per electron mass.
The relaxation and the bands in r²SCAN+rVV10 took 34067 s on 16 CPU cores (AMD EPYC), not counting earlier runs of it.

S1, an ordered state, has 26 atoms in the cell that was calculated.
Its relaxation, from the learned potential's structure, with the volume in Å³/atom, the pressure in GPa, the largest force in eV/Å and the energy in meV/atom above the last step's:
27.977 +8.17 6.586 +279.33
28.518 +6.97 6.512 +270.25
28.675 +5.84 6.223 +227.92
29.424 +3.55 5.007 +157.29
29.518 +3.12 4.280 +123.01
29.633 +2.58 3.383 +83.64
29.863 +1.85 2.822 +56.64
30.042 +1.31 2.004 +31.33
30.255 +0.76 1.676 +19.10
30.403 +0.30 1.257 +9.67
30.555 -0.01 0.647 +5.23
30.598 -0.10 0.554 +5.05
30.616 -0.18 0.338 +2.07
30.561 +0.10 0.827 +6.53
30.443 +0.10 0.437 +3.74
30.501 +0.15 0.372 +2.57
30.521 +0.03 0.410 +1.97
30.499 +0.11 0.249 +1.35
30.556 +0.01 0.269 +1.38
30.544 -0.04 0.258 +1.40
30.570 -0.03 0.149 +0.84
30.534 -0.01 0.160 +0.66
30.525 +0.03 0.079 +0.55
30.518 +0.09 0.120 +0.54
30.564 -0.04 0.062 +0.46
30.512 +0.04 0.048 +0.47
30.521 +0.05 0.023 +0.41
30.521 +0.06 0.131 +4.32
31.134 -0.83 0.351 +7.85
30.603 -0.05 0.279 +5.21
30.521 +0.04 0.048 -0.02
31.134 -0.84 0.342 +3.69
30.510 +0.02 0.301 +0.66
30.496 +0.07 0.204 +0.34
30.552 -0.07 0.117 +0.19
30.528 0.00 0.076 +0.10
30.537 -0.01 0.073 +0.01
30.498 +0.08 0.228 +0.39
30.539 0.00 0.073 0.00
The relaxation didn't finish. Its last structure:
P1; a 4.246, b 7.286, c 25.905, α 82.0, β 90.0, γ 90.0
Ca 0.000 0.635 0.926
Ca 0.500 0.138 0.926
Sm 0.000 0.013 0.514
Sm 0.500 0.327 0.219
Sm 0.000 0.242 0.050
Sm 0.500 0.531 0.803
Sm 0.500 0.266 0.353
Sm 0.001 0.447 0.643
Sm 0.000 0.830 0.218
Sm 0.500 0.743 0.050
Sm 0.000 0.027 0.806
Sm 0.000 0.760 0.351
Po 0.500 0.035 0.137
Po 0.000 0.744 0.720
Po 0.501 0.254 0.568
Po 0.500 0.885 0.430
Po 0.000 0.534 0.137
Po 0.500 0.229 0.720
Po 0.500 0.743 0.580
Po 0.000 0.396 0.431
P 0.500 0.836 0.862
P 0.500 0.434 0.997
P 0.000 0.130 0.283
P 0.000 0.334 0.861
P 0.000 0.934 0.997
P 0.500 0.632 0.283
Ca has 6 P at 2.94–3.06 Å; Sm has 6 or 7 Po/P at 2.78–3.32 Å.
By those neighbours, the Ca polyhedra share edges with one another and form sheets; the Sm polyhedra share corners, edges and faces with one another and form sheets. All the bonds between cations and anions together form a three-dimensional network.

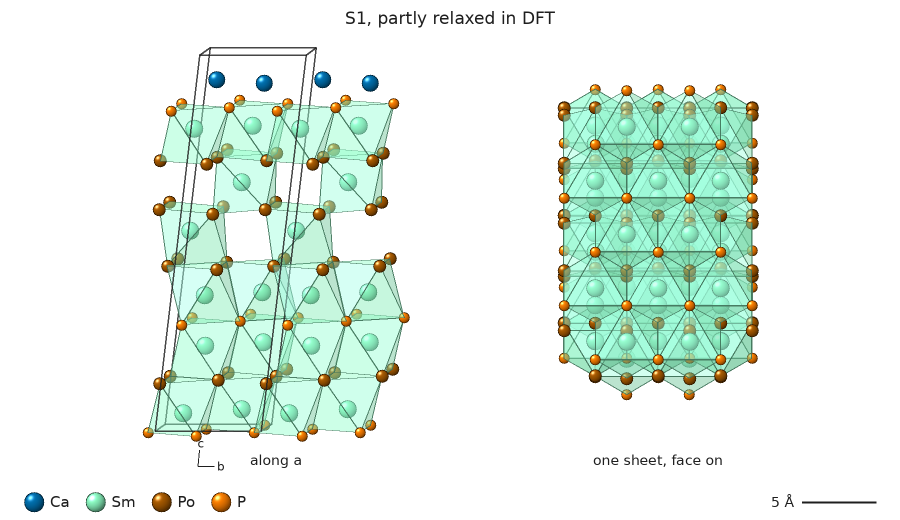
S1, partly relaxed in DFT, seen along a (left) and as one sheet, face on (right), with its conventional cell outlined. Polyhedra are drawn round Sm, and the bonds of Ca are left out.

Volume 30.52 Å³/atom. Energy +39.8 meV/atom above DFT's lowest, where the learned potential had 0.0 above its own lowest of these.
On the final k-mesh, 8×5×2, the largest force is 0.135 eV/Å.
It is a metal, with 0.227 states per eV and atom at the Fermi level, whose weight in the atoms' spheres is 56% Sm d and 36% Po p.
The relaxation and the bands in r²SCAN+rVV10 took 8475 s on 16 CPU cores (AMD EPYC), not counting earlier runs of it.
The bands nearest the Fermi level, in eV from it:
Γ: -1.27 -1.23 -1.06 -0.74 -0.69 -0.59 -0.44 -0.09 0.09 0.10 0.24 0.40 0.47 1.00 1.03 1.09
X: -1.56 -1.52 -1.48 -1.37 -1.12 -1.12 -0.99 -0.67 -0.29 -0.10 0.07 0.70 0.84 0.95 1.04 1.25
Y: -2.00 -1.83 -1.76 -1.60 -1.43 -1.37 -1.35 -1.10 0.80 0.83 0.84 1.02 1.12 1.13 1.40 1.47
Z: -1.28 -1.21 -1.07 -0.94 -0.68 -0.61 -0.41 -0.13 0.11 0.12 0.20 0.39 0.60 0.92 1.00 1.07
R: -1.58 -1.57 -1.52 -1.47 -1.36 -1.23 -0.90 -0.87 -0.64 -0.42 -0.35 0.36 0.42 0.81 0.94 1.31
T: -1.99 -1.84 -1.75 -1.62 -1.44 -1.37 -1.35 -1.09 0.81 0.82 0.84 1.02 1.11 1.12 1.41 1.46
U: -1.56 -1.49 -1.46 -1.39 -1.13 -1.13 -0.98 -0.68 -0.29 -0.10 0.08 0.73 0.80 0.94 1.08 1.24
V: -1.57 -1.57 -1.51 -1.47 -1.37 -1.23 -0.89 -0.87 -0.64 -0.42 -0.36 0.37 0.42 0.80 0.95 1.33
0.5 of the way from Γ to X: -1.48 -1.34 -1.26 -1.07 -0.91 -0.86 -0.74 -0.42 -0.31 -0.10 0.21 0.33 0.64 0.99 1.07 1.32
0.5 of the way from Y to Γ: -1.66 -1.58 -1.50 -1.42 -1.39 -1.10 -0.84 -0.65 0.33 0.54 0.95 1.04 1.17 1.23 1.26 1.30
0.5 of the way from Γ to Z: -1.25 -1.24 -1.07 -0.83 -0.68 -0.60 -0.42 -0.11 0.10 0.10 0.21 0.39 0.54 0.98 1.00 1.08
0.5 of the way from R to Γ: -1.66 -1.57 -1.46 -1.41 -1.36 -1.27 -0.91 -0.60 -0.29 -0.01 0.82 0.88 1.06 1.14 1.23 1.40
0.5 of the way from Γ to T: -1.66 -1.59 -1.50 -1.42 -1.39 -1.10 -0.84 -0.65 0.32 0.54 0.95 1.03 1.15 1.22 1.28 1.34
0.5 of the way from U to Γ: -1.45 -1.36 -1.28 -1.07 -0.91 -0.86 -0.73 -0.42 -0.31 -0.10 0.21 0.40 0.52 1.01 1.15 1.33
0.5 of the way from Γ to V: -1.67 -1.57 -1.45 -1.40 -1.36 -1.27 -0.91 -0.60 -0.29 -0.01 0.81 0.86 1.05 1.14 1.24 1.43
The density of states per eV and atom, smeared by 0.1 eV, against the energy in eV from the Fermi level. An orbital's share counts only what lies in the atoms' spheres. Energies with no states are left out. Columns: total, P p, Sm d, Po p.
-5.2: 0.03 0.00 0.00 0.01
-5.0: 0.11 0.00 0.01 0.03
-4.8: 0.24 0.00 0.01 0.07
-4.6: 0.31 0.01 0.01 0.09
-4.4: 0.41 0.01 0.02 0.12
-4.2: 0.56 0.01 0.04 0.16
-4.0: 0.58 0.01 0.04 0.17
-3.8: 0.61 0.01 0.05 0.18
-3.6: 0.72 0.02 0.06 0.19
-3.4: 0.75 0.03 0.06 0.18
-3.2: 0.88 0.06 0.08 0.17
-3.0: 0.93 0.06 0.10 0.20
-2.8: 1.13 0.08 0.14 0.23
-2.6: 1.05 0.08 0.11 0.20
-2.4: 1.02 0.09 0.10 0.18
-2.2: 1.14 0.10 0.13 0.20
-2.0: 1.00 0.09 0.11 0.19
-1.8: 0.98 0.09 0.10 0.19
-1.6: 1.06 0.11 0.11 0.18
-1.4: 0.89 0.09 0.09 0.15
-1.2: 0.45 0.03 0.04 0.12
-1.0: 0.36 0.02 0.03 0.12
-0.8: 0.31 0.02 0.02 0.10
-0.6: 0.23 0.01 0.02 0.08
-0.4: 0.12 0.00 0.03 0.03
-0.2: 0.18 0.00 0.04 0.05
0.0: 0.22 0.00 0.07 0.05
0.2: 0.28 0.00 0.11 0.03
0.4: 0.23 0.00 0.09 0.02
0.6: 0.22 0.00 0.07 0.02
0.8: 0.34 0.00 0.13 0.02
1.0: 0.52 0.01 0.22 0.02
1.2: 0.62 0.01 0.27 0.02
1.4: 0.65 0.01 0.29 0.02
1.6: 0.69 0.01 0.32 0.02
1.8: 0.82 0.01 0.39 0.02
2.0: 0.91 0.01 0.45 0.03
2.2: 1.08 0.01 0.55 0.03
2.4: 1.03 0.01 0.53 0.03
2.6: 0.91 0.01 0.47 0.03
2.8: 0.85 0.01 0.43 0.03

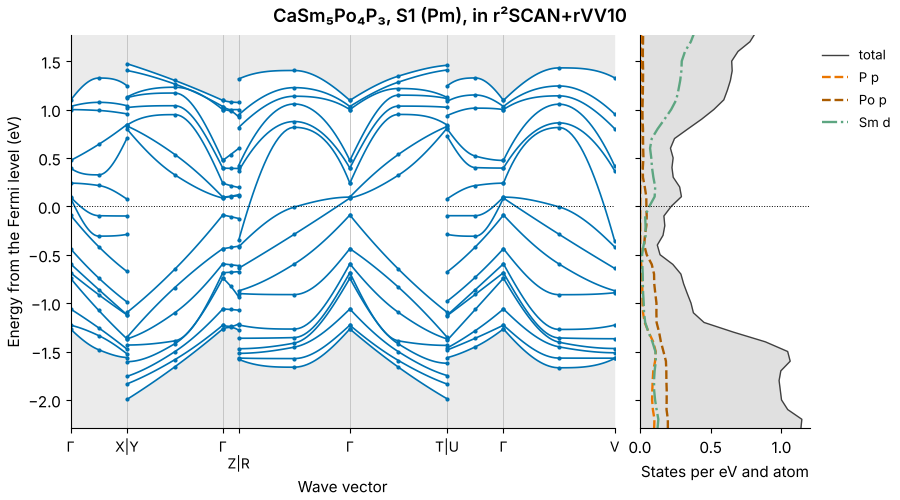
Bands and density of states of S1, in its cell of 26 atoms. It is a metal. Dots are calculated levels and lines join them in order of energy; only 16 bands round the Fermi level were kept, and any others lie in the grey areas.

S192, an ordered state, has 26 atoms in the cell that was calculated.
Its relaxation, from the learned potential's structure, with the volume in Å³/atom, the pressure in GPa, the largest force in eV/Å and the energy in meV/atom above the last step's:
28.369 +7.10 1.055 +81.96
28.940 +5.79 1.096 +66.70
29.637 +3.99 0.933 +40.13
30.012 +2.78 0.825 +22.05
30.220 +1.97 0.607 +12.01
30.636 +0.86 0.463 +5.49
30.776 +0.49 0.316 +3.27
31.301 -0.25 0.430 +3.88
31.086 -0.02 0.489 +3.55
31.417 -0.42 0.502 +7.17
31.248 -0.09 0.737 +10.77
31.183 -0.16 0.450 +3.01
31.305 -0.24 0.381 +4.30
31.115 +0.04 0.370 +4.19
31.015 +0.11 0.423 +4.32
31.024 +0.23 0.345 +2.77
31.117 -0.01 0.335 +1.88
31.149 -0.12 0.350 +2.15
31.065 +0.11 0.329 +1.75
31.093 +0.01 0.320 +1.49
31.122 -0.03 0.210 +0.97
31.089 +0.05 0.200 +1.12
31.092 +0.03 0.124 +0.25
31.084 +0.03 0.129 +0.35
31.101 +0.03 0.062 +0.06
31.094 +0.03 0.064 +0.07
31.102 +0.09 0.025 0.00
Relaxed:
P1; a 7.463, b 9.828, c 11.424, α 90.6, β 90.3, γ 105.2
Ca 0.780 0.593 0.475
Ca 0.224 0.414 0.529
Sm 0.636 0.659 0.120
Sm 0.383 0.338 0.878
Sm 0.905 0.057 0.354
Sm 0.902 0.533 0.806
Sm 0.374 0.799 0.413
Sm 0.501 0.745 0.730
Sm 0.777 0.131 0.969
Sm 0.053 0.935 0.664
Sm 0.069 0.462 0.194
Sm 0.534 0.283 0.258
Po 0.149 0.172 0.111
Po 0.274 0.617 0.965
Po 0.554 0.964 0.181
Po 0.415 0.030 0.827
Po 0.012 0.765 0.252
Po 0.986 0.244 0.736
Po 0.314 0.114 0.473
Po 0.863 0.831 0.904
P 0.566 0.481 0.688
P 0.715 0.872 0.534
P 0.866 0.331 0.383
P 0.717 0.401 0.034
P 0.144 0.680 0.610
P 0.429 0.537 0.317
Ca has 6 Po/P at 2.97–3.31 Å; Sm has 6 Po/P at 2.76–3.38 Å.
By those neighbours, the Ca polyhedra share edges with one another and form chains; the Sm polyhedra share corners and edges with one another and form a three-dimensional network. All the bonds between cations and anions together form a three-dimensional network.

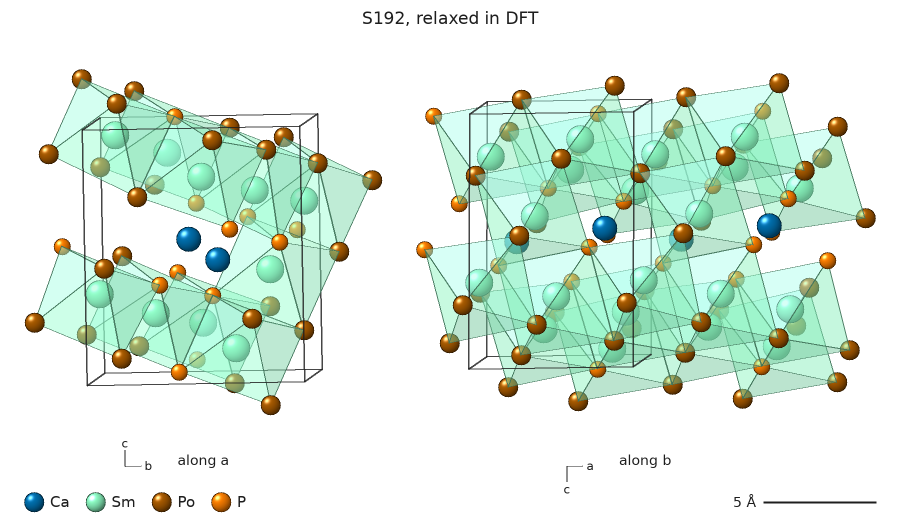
S192, relaxed in DFT, seen along a (left) and along b (right), with its conventional cell outlined. Polyhedra are drawn round Sm, and the bonds of Ca are left out.

Volume 31.10 Å³/atom. Energy 0.0 meV/atom above DFT's lowest, where the learned potential had +24.7 above its own lowest of these.
On the final k-mesh, 3×3×2, the largest force is 0.067 eV/Å.
The gap is 0.19 eV, and the smallest direct one 0.21 eV.
The valence top lies at Γ, and is 80% Po p, 11% P p and 6% Sm d. Its inverse masses along x, y and z are 4.77, 1.95 and 3.88 per electron mass.
The conduction bottom lies at R_2, and is 79% Sm d, 5% Ca d, 5% Po p and 5% Po d. Its inverse masses along x, y and z are 4.45, 1.57 and 3.91 per electron mass.
The relaxation and the bands in r²SCAN+rVV10 took 5932 s on 16 CPU cores (AMD EPYC).
The bands nearest the valence top, in eV from it:
Γ: -1.18 -1.16 -1.10 -0.90 -0.59 -0.14 -0.08 0.00 0.21 1.31 1.48 1.61 1.80 1.88 1.97 2.07
X: -1.31 -1.23 -1.13 -1.03 -0.95 -0.83 -0.75 -0.49 0.64 0.91 1.00 1.20 1.42 1.54 1.69 1.85
Y: -1.28 -1.17 -1.02 -0.94 -0.82 -0.63 -0.36 -0.25 0.92 0.95 1.27 1.44 1.67 1.86 1.95 2.10
Z: -1.36 -1.17 -1.08 -0.88 -0.76 -0.66 -0.55 -0.29 0.88 1.12 1.35 1.56 1.65 1.78 2.11 2.14
R_2: -1.17 -1.12 -1.08 -1.02 -0.94 -0.86 -0.75 -0.51 0.19 0.29 1.05 1.53 1.59 1.75 1.86 2.00
T_2: -1.31 -1.15 -1.15 -0.94 -0.84 -0.76 -0.75 -0.34 1.15 1.27 1.38 1.45 1.67 1.77 1.95 2.04
U_2: -1.36 -1.24 -1.19 -1.07 -0.95 -0.94 -0.73 -0.47 0.68 0.76 0.92 1.26 1.32 1.57 1.90 2.03
V_2: -1.19 -1.10 -0.99 -0.93 -0.89 -0.84 -0.78 -0.52 0.37 0.59 0.85 1.02 1.50 1.61 1.87 1.89
0.2 of the way from Γ to X: -1.22 -1.19 -1.06 -0.90 -0.62 -0.27 -0.19 -0.09 0.26 1.23 1.38 1.59 1.77 1.91 1.97 2.02
0.4 of the way from Γ to X: -1.27 -1.21 -1.02 -0.90 -0.75 -0.68 -0.34 -0.22 0.39 1.03 1.17 1.56 1.68 1.81 1.94 2.04
0.6 of the way from Γ to X: -1.29 -1.19 -1.15 -1.01 -0.91 -0.75 -0.52 -0.36 0.56 0.85 0.99 1.49 1.54 1.64 1.92 1.97
0.8 of the way from Γ to X: -1.31 -1.23 -1.13 -1.05 -0.94 -0.77 -0.69 -0.46 0.66 0.84 0.93 1.33 1.47 1.55 1.75 1.89
0.2 of the way from Y to Γ: -1.32 -1.10 -0.99 -0.92 -0.81 -0.63 -0.32 -0.24 0.72 1.16 1.26 1.45 1.66 1.85 1.96 2.10
0.4 of the way from Y to Γ: -1.31 -1.09 -1.00 -0.87 -0.70 -0.56 -0.25 -0.19 0.54 1.25 1.38 1.47 1.65 1.84 1.98 2.09
0.6 of the way from Y to Γ: -1.28 -1.11 -1.03 -0.89 -0.62 -0.34 -0.18 -0.12 0.38 1.26 1.47 1.61 1.65 1.83 1.96 2.09
0.8 of the way from Y to Γ: -1.22 -1.15 -1.07 -0.90 -0.60 -0.16 -0.14 -0.04 0.26 1.30 1.48 1.61 1.80 1.86 1.92 2.08
0.2 of the way from Γ to Z: -1.19 -1.17 -1.10 -0.89 -0.59 -0.25 -0.11 -0.03 0.27 1.30 1.46 1.62 1.78 1.89 1.97 2.08
0.4 of the way from Γ to Z: -1.24 -1.21 -1.06 -0.88 -0.62 -0.52 -0.21 -0.09 0.41 1.28 1.41 1.64 1.75 1.93 1.95 2.08
0.6 of the way from Γ to Z: -1.28 -1.19 -1.00 -0.94 -0.81 -0.61 -0.35 -0.17 0.61 1.21 1.38 1.65 1.72 1.86 2.02 2.08
0.8 of the way from Γ to Z: -1.35 -1.14 -1.11 -0.91 -0.80 -0.64 -0.49 -0.25 0.79 1.15 1.36 1.63 1.65 1.80 2.08 2.11
0.2 of the way from R_2 to Γ: -1.26 -1.21 -1.10 -1.02 -0.96 -0.87 -0.72 -0.52 0.35 0.47 0.94 1.47 1.55 1.76 2.00 2.10
0.4 of the way from R_2 to Γ: -1.28 -1.23 -1.15 -1.04 -0.92 -0.77 -0.64 -0.48 0.67 0.70 0.84 1.42 1.62 1.85 2.00 2.13
0.6 of the way from R_2 to Γ: -1.28 -1.19 -1.09 -0.98 -0.87 -0.69 -0.43 -0.31 0.45 1.07 1.16 1.55 1.70 1.88 1.99 2.02
0.8 of the way from R_2 to Γ: -1.23 -1.18 -1.09 -0.88 -0.62 -0.39 -0.21 -0.10 0.28 1.28 1.38 1.64 1.78 1.92 1.94 2.02
0.2 of the way from Γ to T_2: -1.23 -1.17 -1.06 -0.89 -0.62 -0.27 -0.15 -0.07 0.32 1.28 1.46 1.61 1.77 1.88 1.96 2.08
0.4 of the way from Γ to T_2: -1.31 -1.19 -0.98 -0.90 -0.74 -0.53 -0.30 -0.21 0.55 1.23 1.41 1.56 1.70 1.85 2.04 2.16
0.6 of the way from Γ to T_2: -1.35 -1.19 -1.08 -0.94 -0.83 -0.67 -0.50 -0.30 0.82 1.23 1.35 1.46 1.74 1.81 2.03 2.13
0.8 of the way from Γ to T_2: -1.32 -1.25 -1.11 -0.93 -0.83 -0.73 -0.68 -0.34 1.06 1.25 1.36 1.43 1.71 1.78 1.97 2.08
0.2 of the way from U_2 to Γ: -1.35 -1.26 -1.16 -1.08 -0.99 -0.84 -0.67 -0.47 0.73 0.82 1.02 1.16 1.33 1.60 1.92 2.12
0.4 of the way from U_2 to Γ: -1.38 -1.31 -1.19 -1.10 -0.95 -0.69 -0.55 -0.42 0.84 0.93 0.97 1.28 1.44 1.74 1.94 2.08
0.6 of the way from U_2 to Γ: -1.36 -1.25 -1.10 -0.95 -0.81 -0.62 -0.38 -0.24 0.54 1.12 1.18 1.50 1.61 1.89 1.94 2.01
0.8 of the way from U_2 to Γ: -1.26 -1.20 -1.09 -0.89 -0.60 -0.33 -0.18 -0.09 0.31 1.25 1.39 1.58 1.80 1.88 1.96 2.07
0.2 of the way from Γ to V_2: -1.27 -1.18 -1.03 -0.91 -0.64 -0.27 -0.20 -0.15 0.37 1.13 1.38 1.60 1.67 1.82 1.98 2.11
0.4 of the way from Γ to V_2: -1.20 -1.16 -0.97 -0.95 -0.87 -0.59 -0.38 -0.28 0.70 0.77 1.19 1.29 1.65 1.75 2.00 2.09
0.6 of the way from Γ to V_2: -1.17 -1.09 -1.00 -0.97 -0.91 -0.76 -0.57 -0.39 0.48 0.82 1.04 1.19 1.50 1.67 1.87 2.01
0.8 of the way from Γ to V_2: -1.13 -1.07 -1.04 -0.97 -0.92 -0.80 -0.73 -0.48 0.44 0.54 0.92 1.20 1.54 1.58 1.78 1.92
The density of states per eV and atom, smeared by 0.1 eV, against the energy in eV from the valence top. An orbital's share counts only what lies in the atoms' spheres. Energies with no states are left out. Columns: total, P p, Ca d, Sm d, Po p.
-4.4: 0.03 0.00 0.00 0.00 0.01
-4.2: 0.09 0.00 0.00 0.00 0.02
-4.0: 0.30 0.01 0.00 0.01 0.08
-3.8: 0.55 0.01 0.00 0.03 0.14
-3.6: 0.71 0.02 0.00 0.04 0.19
-3.4: 0.85 0.02 0.00 0.05 0.23
-3.2: 0.74 0.03 0.00 0.05 0.18
-3.0: 0.75 0.03 0.00 0.05 0.18
-2.8: 0.68 0.03 0.00 0.05 0.16
-2.6: 0.97 0.04 0.00 0.10 0.24
-2.4: 1.33 0.08 0.00 0.16 0.30
-2.2: 1.38 0.09 0.00 0.18 0.29
-2.0: 1.27 0.10 0.01 0.16 0.24
-1.8: 1.17 0.10 0.01 0.14 0.20
-1.6: 1.13 0.11 0.01 0.13 0.19
-1.4: 1.11 0.11 0.02 0.11 0.20
-1.2: 0.88 0.08 0.01 0.08 0.19
-1.0: 0.83 0.07 0.01 0.07 0.19
-0.8: 0.58 0.05 0.01 0.05 0.14
-0.6: 0.43 0.03 0.00 0.03 0.13
-0.4: 0.26 0.01 0.00 0.02 0.09
-0.2: 0.10 0.01 0.00 0.00 0.04
0.0: 0.04 0.00 0.00 0.00 0.02
0.2: 0.03 0.00 0.00 0.01 0.00
0.4: 0.13 0.00 0.00 0.05 0.00
0.6: 0.20 0.00 0.00 0.07 0.01
0.8: 0.24 0.00 0.00 0.09 0.01
1.0: 0.32 0.00 0.01 0.13 0.02
1.2: 0.27 0.00 0.01 0.11 0.01
1.4: 0.38 0.00 0.01 0.16 0.02
1.6: 0.45 0.01 0.01 0.19 0.02
1.8: 0.45 0.01 0.01 0.19 0.02
2.0: 0.54 0.01 0.01 0.23 0.02
2.2: 0.78 0.01 0.01 0.36 0.02
2.4: 0.92 0.01 0.01 0.44 0.03
2.6: 0.87 0.01 0.01 0.43 0.03
2.8: 1.03 0.01 0.02 0.52 0.03
3.0: 1.12 0.01 0.02 0.58 0.03
3.2: 1.12 0.01 0.02 0.58 0.03
3.4: 1.17 0.01 0.03 0.61 0.03
3.6: 1.27 0.01 0.04 0.67 0.03
3.8: 1.31 0.02 0.05 0.69 0.03
4.0: 1.25 0.02 0.06 0.62 0.03
4.2: 1.16 0.02 0.08 0.53 0.03
4.4: 1.18 0.02 0.13 0.47 0.04
4.6: 1.15 0.02 0.18 0.39 0.04
4.8: 1.00 0.02 0.17 0.30 0.04
5.0: 1.03 0.02 0.21 0.28 0.04
5.2: 0.96 0.02 0.21 0.23 0.04

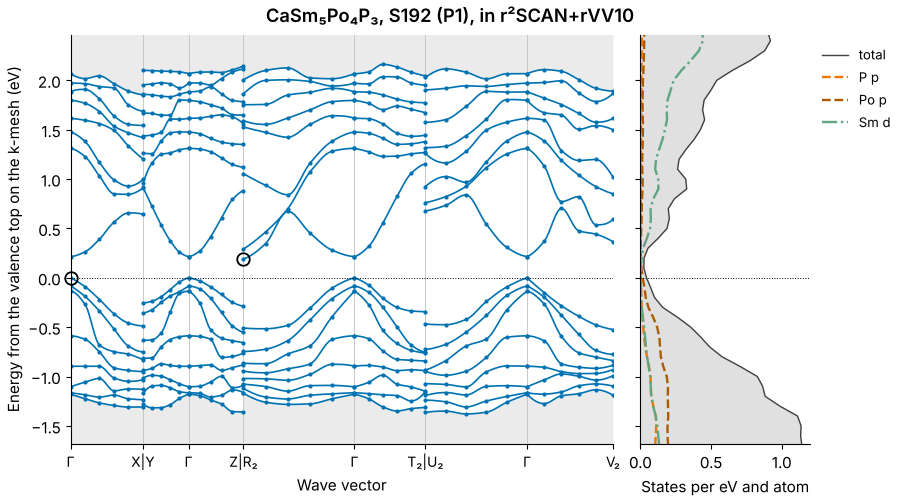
Bands and density of states of S192, in its cell of 26 atoms. The gap is 0.19 eV and indirect. The valence top lies at Γ with most weight on Po p, and the conduction bottom at R₂ with most on Sm d. Dots are calculated levels and lines join them in order of energy; only 16 bands round the valence top were kept, and any others lie in the grey areas. Rings mark the band edges.

S31, an ordered state, has 52 atoms in the cell that was calculated.
Its relaxation, from the learned potential's structure, with the volume in Å³/atom, the pressure in GPa, the largest force in eV/Å and the energy in meV/atom above the last step's:
28.668 +8.52 7.414 +299.55
29.009 +7.82 7.428 +290.40
29.190 +6.84 6.886 +258.57
29.598 +5.43 6.039 +215.04
29.754 +4.84 5.462 +187.58
29.827 +4.36 5.000 +158.02
29.929 +3.82 4.499 +122.39
30.243 +2.79 3.587 +82.30
30.459 +2.04 2.783 +51.20
30.722 +1.35 2.327 +32.92
31.072 +0.54 1.615 +17.68
31.026 +0.34 1.019 +8.33
30.876 +0.33 0.558 +2.28
31.074 +0.09 0.361 +0.51
31.074 +0.08 0.361 +0.51
31.699 -0.72 0.433 +3.28
31.077 +0.16 0.424 -0.35
31.108 +0.10 0.358 -0.50
31.089 +0.01 0.324 +0.13
31.193 -0.10 0.540 +0.41
31.086 +0.06 0.539 +0.13
31.115 -0.01 0.441 -0.17
31.125 -0.07 0.531 +1.54
31.011 +0.22 0.424 -0.16
31.302 -0.30 0.449 0.00
The relaxation didn't finish. Its last structure:
P1; a 8.483, b 8.501, c 26.323, α 90.4, β 98.9, γ 119.9
Ca 0.642 0.360 0.927
Ca 0.143 0.361 0.927
Ca 0.145 0.863 0.927
Ca 0.643 0.862 0.927
Sm 0.684 0.898 0.508
Sm 0.166 0.128 0.216
Sm 0.391 0.737 0.049
Sm 0.898 0.488 0.808
Sm 0.256 0.177 0.348
Sm 0.619 0.602 0.644
Sm 0.668 0.129 0.217
Sm 0.890 0.736 0.049
Sm 0.400 0.487 0.806
Sm 0.254 0.677 0.352
Sm 0.184 0.398 0.506
Sm 0.667 0.632 0.216
Sm 0.889 0.236 0.049
Sm 0.399 0.986 0.806
Sm 0.754 0.673 0.348
Sm 0.118 0.099 0.643
Sm 0.169 0.631 0.218
Sm 0.390 0.236 0.049
Sm 0.895 0.984 0.806
Sm 0.757 0.180 0.351
Po 0.280 0.434 0.136
Po 0.513 0.289 0.723
Po 0.403 0.242 0.568
Po 0.466 0.038 0.425
Po 0.281 0.933 0.136
Po 0.008 0.290 0.725
Po 0.389 0.759 0.575
Po 0.979 0.034 0.425
Po 0.781 0.935 0.137
Po 0.008 0.788 0.724
Po 0.909 0.743 0.570
Po 0.967 0.547 0.429
Po 0.782 0.435 0.137
Po 0.501 0.789 0.722
Po 0.895 0.260 0.577
Po 0.475 0.534 0.426
P 0.769 0.673 0.864
P 0.023 0.552 0.998
P 0.543 0.320 0.280
P 0.267 0.673 0.863
P 0.523 0.552 0.998
P 0.043 0.318 0.280
P 0.267 0.171 0.862
P 0.523 0.052 0.998
P 0.042 0.820 0.280
P 0.767 0.173 0.863
P 0.023 0.053 0.998
P 0.544 0.820 0.281
Ca has 6 P at 2.95–3.08 Å; Sm has 6 Po/P at 2.78–3.34 Å.
By those neighbours, the Ca polyhedra share edges with one another and form sheets; the Sm polyhedra share corners, edges and faces with one another and form sheets. All the bonds between cations and anions together form a three-dimensional network.

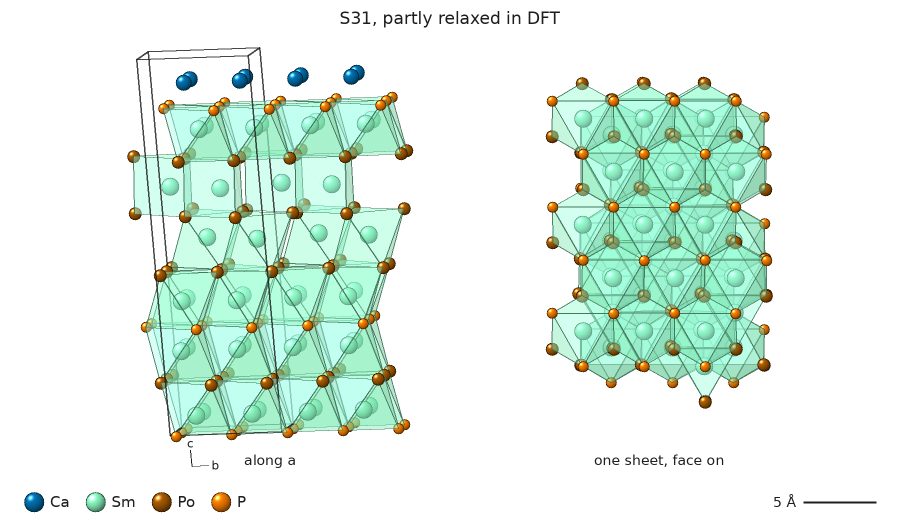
S31, partly relaxed in DFT, seen along a (left) and as one sheet, face on (right), with its conventional cell outlined. Polyhedra are drawn round Sm, and the bonds of Ca are left out.

Volume 31.11 Å³/atom. Energy +46.5 meV/atom above DFT's lowest, where the learned potential had +6.4 above its own lowest of these.
On the final k-mesh, 5×5×2, the largest force is 0.374 eV/Å.
It is a metal, with 0.229 states per eV and atom at the Fermi level, whose weight in the atoms' spheres is 48% Po p, 43% Sm d and 3% P p.
The relaxation and the bands in r²SCAN+rVV10 took 24344 s on 16 CPU cores (AMD EPYC), not counting earlier runs of it.
The density of states per eV and atom, smeared by 0.1 eV, against the energy in eV from the Fermi level. An orbital's share counts only what lies in the atoms' spheres. Energies with no states are left out. Columns: total, P p, Sm d, Po p.
-5.0: 0.03 0.00 0.00 0.01
-4.8: 0.12 0.00 0.01 0.03
-4.6: 0.18 0.00 0.01 0.05
-4.4: 0.27 0.01 0.01 0.07
-4.2: 0.31 0.01 0.02 0.08
-4.0: 0.38 0.01 0.03 0.10
-3.8: 0.48 0.01 0.03 0.13
-3.6: 0.48 0.02 0.04 0.12
-3.4: 0.56 0.03 0.04 0.12
-3.2: 0.68 0.03 0.05 0.14
-3.0: 0.90 0.06 0.09 0.16
-2.8: 1.07 0.06 0.12 0.23
-2.6: 1.18 0.08 0.13 0.23
-2.4: 0.92 0.07 0.09 0.18
-2.2: 1.23 0.10 0.12 0.22
-2.0: 1.02 0.09 0.10 0.18
-1.8: 0.96 0.09 0.09 0.16
-1.6: 1.01 0.09 0.10 0.20
-1.4: 1.05 0.10 0.12 0.19
-1.2: 0.93 0.09 0.10 0.17
-1.0: 0.52 0.03 0.05 0.14
-0.8: 0.45 0.02 0.04 0.15
-0.6: 0.43 0.01 0.04 0.16
-0.4: 0.50 0.01 0.05 0.19
-0.2: 0.37 0.01 0.05 0.13
0.0: 0.19 0.00 0.04 0.05
0.2: 0.24 0.00 0.09 0.03
0.4: 0.20 0.00 0.08 0.02
0.6: 0.14 0.00 0.06 0.01
0.8: 0.26 0.00 0.10 0.01
1.0: 0.24 0.00 0.09 0.01
1.2: 0.61 0.01 0.26 0.02
1.4: 0.46 0.00 0.20 0.02
1.6: 0.57 0.01 0.25 0.02
1.8: 0.63 0.01 0.27 0.02
2.0: 0.81 0.01 0.37 0.03
2.2: 0.79 0.01 0.36 0.02
2.4: 0.75 0.01 0.36 0.02
2.6: 0.78 0.01 0.39 0.02
2.8: 0.86 0.01 0.44 0.02
3.0: 0.95 0.01 0.48 0.03
3.2: 1.00 0.01 0.52 0.03

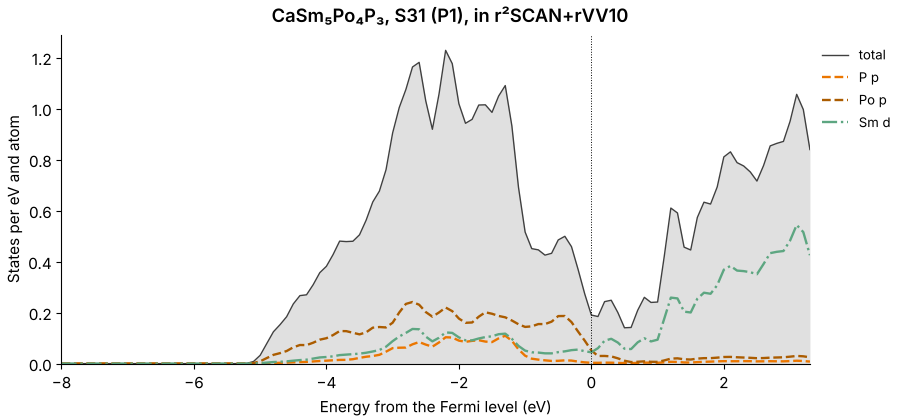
Density of states of S31, smeared by 0.1 eV. It is a metal. No bands along a path were calculated for this cell of 52 atoms.

S35, an ordered state, has 26 atoms in the cell that was calculated.
Its relaxation, from the learned potential's structure, with the volume in Å³/atom, the pressure in GPa, the largest force in eV/Å and the energy in meV/atom above the last step's:
28.797 +7.90 6.898 +300.91
29.375 +6.74 6.918 +291.74
29.757 +5.21 6.175 +249.92
30.181 +4.02 5.601 +206.68
30.172 +3.57 5.029 +164.30
30.451 +2.86 3.855 +121.42
30.605 +2.09 2.749 +74.98
30.807 +1.43 2.327 +56.37
31.183 +0.38 1.127 +34.98
31.228 +0.13 0.736 +28.10
31.178 +0.13 0.436 +24.30
31.134 +0.12 0.283 +23.64
31.231 -0.09 0.346 +22.88
31.180 -0.18 0.319 +23.44
31.040 +0.17 0.412 +23.60
31.096 +0.05 0.251 +21.44
31.014 +0.03 0.199 +21.02
31.048 -0.01 0.260 +20.65
31.028 +0.02 0.146 +20.07
30.972 +0.03 0.163 +19.60
30.910 +0.03 0.126 +19.11
30.826 0.00 0.185 +18.27
30.741 -0.02 0.290 +17.43
30.658 -0.01 0.390 +16.59
30.599 +0.04 0.439 +15.63
30.657 +0.05 0.395 +13.99
30.738 -0.04 0.429 +11.33
30.870 -0.14 0.289 +8.21
30.906 -0.11 0.398 +5.58
30.955 -0.07 0.403 +3.17
31.000 +0.06 0.253 +1.20
31.011 +0.08 0.150 +0.61
31.021 +0.10 0.093 +0.32
31.055 +0.04 0.092 +0.12
31.083 +0.02 0.051 +0.05
31.097 +0.01 0.027 0.00
Relaxed:
P1; a 4.254, b 7.352, c 25.981, α 93.1, β 94.7, γ 90.0
Ca 0.851 0.423 0.701
Ca 0.351 0.920 0.701
Sm 0.143 0.854 0.287
Sm 0.495 0.644 0.992
Sm 0.912 0.778 0.823
Sm 0.290 0.564 0.579
Sm 0.562 0.672 0.125
Sm 0.712 0.691 0.423
Sm 0.995 0.142 0.991
Sm 0.411 0.278 0.823
Sm 0.792 0.067 0.583
Sm 0.062 0.173 0.124
Po 0.455 0.960 0.910
Po 0.749 0.368 0.498
Po 0.175 0.501 0.348
Po 0.600 0.025 0.202
Po 0.955 0.461 0.910
Po 0.249 0.895 0.498
Po 0.679 0.042 0.357
Po 0.099 0.512 0.199
P 0.319 0.243 0.638
P 0.386 0.602 0.772
P 0.026 0.823 0.054
P 0.819 0.742 0.637
P 0.886 0.102 0.772
P 0.527 0.322 0.055
Ca has 6 P at 2.95–3.07 Å; Sm has 6 Po/P at 2.78–3.35 Å.
By those neighbours, the Ca polyhedra share edges with one another and form sheets; the Sm polyhedra share corners, edges and faces with one another and form sheets. All the bonds between cations and anions together form a three-dimensional network.

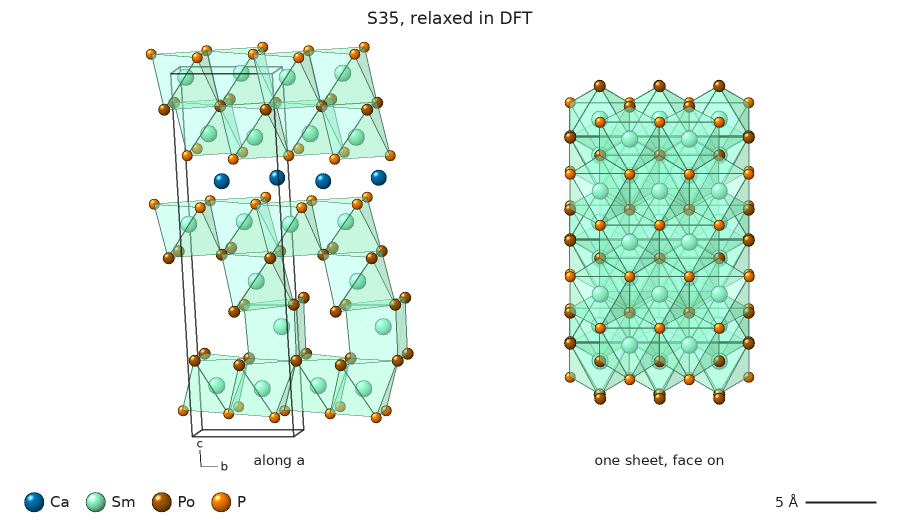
S35, relaxed in DFT, seen along a (left) and as one sheet, face on (right), with its conventional cell outlined. Polyhedra are drawn round Sm, and the bonds of Ca are left out.

Volume 31.10 Å³/atom. Energy +41.5 meV/atom above DFT's lowest, where the learned potential had +7.1 above its own lowest of these.
On the final k-mesh, 8×5×2, the largest force is 0.064 eV/Å.
It is a metal, with 0.157 states per eV and atom at the Fermi level, whose weight in the atoms' spheres is 46% Sm d and 44% Po p.
The relaxation and the bands in r²SCAN+rVV10 took 23842 s on 16 CPU cores (AMD EPYC).
The bands nearest the Fermi level, in eV from it:
Γ: -0.98 -0.67 -0.60 -0.54 -0.44 -0.27 -0.19 -0.11 0.37 0.40 0.42 0.57 1.15 1.16 1.17 1.50
X: -1.21 -1.12 -1.09 -0.97 -0.77 -0.55 -0.52 -0.12 -0.09 0.12 0.25 1.03 1.10 1.25 1.39 1.45
Y: -1.77 -1.47 -1.30 -1.28 -1.21 -1.16 -1.10 -0.80 -0.79 0.97 0.98 1.26 1.27 1.58 1.59 1.77
Z: -0.96 -0.67 -0.66 -0.54 -0.54 -0.31 -0.19 -0.12 0.40 0.42 0.43 0.60 1.07 1.16 1.17 1.60
R_2: -1.32 -1.26 -1.19 -1.07 -0.90 -0.79 -0.61 -0.49 -0.40 -0.19 -0.16 0.55 0.60 1.03 1.13 1.62
T_2: -1.77 -1.47 -1.30 -1.28 -1.21 -1.16 -1.10 -0.80 -0.79 0.97 0.98 1.26 1.27 1.58 1.59 1.77
U_2: -1.22 -1.12 -1.11 -0.96 -0.78 -0.54 -0.51 -0.12 -0.09 0.13 0.25 1.02 1.09 1.25 1.38 1.56
V_2: -1.32 -1.26 -1.19 -1.07 -0.90 -0.79 -0.61 -0.49 -0.40 -0.19 -0.16 0.55 0.60 1.03 1.13 1.62
0.5 of the way from Γ to X: -1.01 -1.00 -0.82 -0.77 -0.59 -0.48 -0.33 -0.13 -0.10 0.18 0.45 0.71 1.13 1.18 1.48 1.52
0.5 of the way from Y to Γ: -1.37 -1.31 -1.22 -1.16 -1.06 -0.83 -0.59 -0.53 -0.31 0.54 1.12 1.22 1.34 1.43 1.46 1.82
0.5 of the way from Γ to Z: -0.97 -0.67 -0.61 -0.54 -0.50 -0.29 -0.19 -0.11 0.39 0.41 0.43 0.59 1.11 1.16 1.17 1.55
0.5 of the way from R_2 to Γ: -1.34 -1.30 -1.22 -1.17 -1.04 -0.88 -0.64 -0.46 -0.23 0.20 0.96 1.06 1.24 1.32 1.52 1.59
0.5 of the way from Γ to T_2: -1.37 -1.31 -1.22 -1.16 -1.06 -0.83 -0.59 -0.53 -0.31 0.54 1.12 1.22 1.34 1.43 1.46 1.82
0.5 of the way from U_2 to Γ: -1.02 -0.98 -0.82 -0.78 -0.59 -0.47 -0.33 -0.13 -0.09 0.18 0.45 0.68 1.17 1.22 1.48 1.52
0.5 of the way from Γ to V_2: -1.34 -1.30 -1.22 -1.17 -1.04 -0.88 -0.64 -0.46 -0.22 0.20 0.96 1.06 1.24 1.32 1.52 1.59
The density of states per eV and atom, smeared by 0.1 eV, against the energy in eV from the Fermi level. An orbital's share counts only what lies in the atoms' spheres. Energies with no states are left out. Columns: total, P p, Sm d, Po p.
-5.0: 0.02 0.00 0.00 0.01
-4.8: 0.09 0.00 0.00 0.02
-4.6: 0.21 0.00 0.01 0.06
-4.4: 0.21 0.00 0.01 0.06
-4.2: 0.30 0.01 0.02 0.08
-4.0: 0.43 0.01 0.03 0.11
-3.8: 0.46 0.01 0.03 0.12
-3.6: 0.53 0.02 0.04 0.14
-3.4: 0.61 0.03 0.04 0.14
-3.2: 0.69 0.04 0.06 0.15
-3.0: 0.94 0.06 0.09 0.18
-2.8: 1.04 0.06 0.11 0.24
-2.6: 1.14 0.08 0.13 0.22
-2.4: 0.93 0.08 0.09 0.17
-2.2: 1.18 0.11 0.12 0.20
-2.0: 1.12 0.09 0.12 0.20
-1.8: 0.96 0.08 0.10 0.17
-1.6: 0.99 0.09 0.11 0.19
-1.4: 1.05 0.10 0.11 0.18
-1.2: 0.92 0.09 0.10 0.17
-1.0: 0.65 0.04 0.06 0.19
-0.8: 0.55 0.02 0.05 0.19
-0.6: 0.46 0.01 0.04 0.17
-0.4: 0.35 0.01 0.03 0.14
-0.2: 0.22 0.00 0.04 0.07
0.0: 0.14 0.00 0.04 0.03
0.2: 0.18 0.00 0.06 0.03
0.4: 0.25 0.00 0.10 0.02
0.6: 0.21 0.00 0.09 0.01
0.8: 0.14 0.00 0.05 0.00
1.0: 0.33 0.00 0.13 0.01
1.2: 0.50 0.01 0.22 0.02
1.4: 0.55 0.01 0.24 0.02
1.6: 0.55 0.01 0.24 0.02
1.8: 0.75 0.01 0.33 0.03
2.0: 0.80 0.01 0.36 0.03
2.2: 0.74 0.01 0.34 0.02
2.4: 0.84 0.01 0.40 0.02
2.6: 0.80 0.01 0.40 0.02
2.8: 0.80 0.01 0.40 0.02
3.0: 0.99 0.01 0.50 0.03
3.2: 1.10 0.01 0.57 0.03

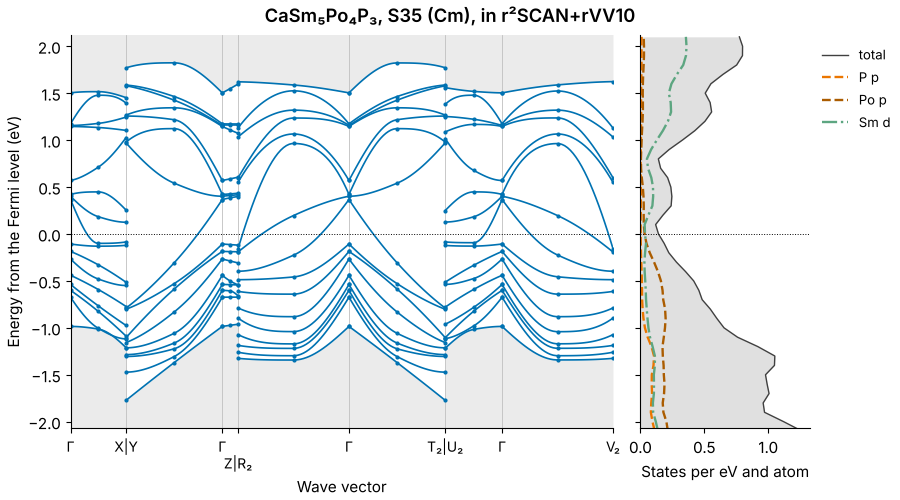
Bands and density of states of S35, in its cell of 26 atoms. It is a metal. Dots are calculated levels and lines join them in order of energy; only 16 bands round the Fermi level were kept, and any others lie in the grey areas.

S46, an ordered state, has 26 atoms in the cell that was calculated.
Relaxed:
Pm; a 7.332, b 4.249, c 26.165, α 90.0, β 90.4, γ 90.0
Ca 1a 0.296 0.000 0.065
Ca 1b 0.796 0.500 0.065
Sm 1a 0.954 0.000 0.484
Sm 1a 0.954 0.000 0.779
Sm 1a 0.627 0.000 0.945
Sm 1b 0.466 0.500 0.184
Sm 1a 0.958 0.000 0.647
Sm 1b 0.127 0.500 0.345
Sm 1b 0.456 0.500 0.778
Sm 1b 0.127 0.500 0.945
Sm 1a 0.967 0.000 0.185
Sm 1b 0.449 0.500 0.646
Po 1b 0.791 0.500 0.859
Po 1a 0.308 0.000 0.267
Po 1a 0.287 0.000 0.572
Po 1b 0.783 0.500 0.571
Po 1a 0.291 0.000 0.858
Po 1b 0.793 0.500 0.267
Po 1a 0.305 0.000 0.420
Po 1b 0.773 0.500 0.416
P 1b 0.131 0.500 0.128
P 1b 0.461 0.500 0.995
P 1b 0.120 0.500 0.717
P 1a 0.631 0.000 0.128
P 1a 0.962 0.000 0.995
P 1a 0.621 0.000 0.716
Ca has 6 P at 2.94–3.06 Å; Sm has 6 Po/P at 2.78–3.36 Å.
By those neighbours, the Ca polyhedra share edges with one another and form sheets; the Sm polyhedra share corners, edges and faces with one another and form sheets. All the bonds between cations and anions together form a three-dimensional network.
Volume 31.35 Å³/atom. Energy +52.6 meV/atom above DFT's lowest, where the learned potential had +7.8 above its own lowest of these.
On the final k-mesh, 8×5×2, the largest force is 0.046 eV/Å.
It is a metal, with 0.177 states per eV and atom at the Fermi level, whose weight in the atoms' spheres is 47% Po p, 44% Sm d and 3% P p.
The relaxation and the bands in r²SCAN+rVV10 took 17651 s on 16 CPU cores (AMD EPYC).

S58, an ordered state, has 26 atoms in the cell that was calculated.
Its relaxation, from the learned potential's structure, with the volume in Å³/atom, the pressure in GPa, the largest force in eV/Å and the energy in meV/atom above the last step's:
29.164 +8.12 7.264 +304.41
29.751 +6.89 7.166 +291.47
30.118 +5.25 6.479 +236.98
30.281 +4.42 5.615 +196.65
30.299 +3.98 4.801 +160.00
30.568 +3.09 4.270 +116.10
30.745 +2.28 3.530 +78.43
30.793 +1.69 2.798 +49.56
31.088 +0.85 1.545 +23.68
31.094 +0.40 1.083 +8.40
31.306 +0.05 0.813 +7.09
31.358 -0.13 0.407 +1.91
31.270 -0.01 0.289 +2.51
31.244 +0.06 0.232 +1.15
31.222 +0.03 0.192 +1.36
31.276 -0.03 0.165 +0.33
31.225 +0.05 0.095 +0.37
31.240 0.00 0.085 +0.20
31.209 +0.05 0.066 +0.18
31.236 +0.02 0.042 +0.06
31.217 0.00 0.054 +0.06
31.224 -0.01 0.020 0.00
Relaxed:
Pm; a 7.347, b 4.251, c 26.093, α 90.0, β 95.0, γ 90.0
Ca 1a 0.297 0.000 0.933
Ca 1b 0.796 0.500 0.932
Sm 1b 0.655 0.500 0.517
Sm 1b 0.553 0.500 0.221
Sm 1a 0.668 0.000 0.054
Sm 1b 0.423 0.500 0.813
Sm 1b 0.599 0.500 0.353
Sm 1a 0.884 0.000 0.651
Sm 1a 0.053 0.000 0.221
Sm 1b 0.168 0.500 0.054
Sm 1a 0.930 0.000 0.812
Sm 1a 0.093 0.000 0.354
Po 1b 0.862 0.500 0.140
Po 1a 0.242 0.000 0.729
Po 1b 0.955 0.500 0.429
Po 1a 0.451 0.000 0.430
Po 1a 0.361 0.000 0.140
Po 1b 0.724 0.500 0.728
Po 1b 0.040 0.500 0.578
Po 1a 0.501 0.000 0.587
P 1b 0.109 0.500 0.869
P 1b 0.486 0.500 0.003
P 1a 0.739 0.000 0.283
P 1a 0.610 0.000 0.868
P 1a 0.985 0.000 0.003
P 1b 0.240 0.500 0.284
Ca has 6 P at 2.94–3.06 Å; Sm has 6 Po/P at 2.79–3.36 Å.
By those neighbours, the Ca polyhedra share edges with one another and form sheets; the Sm polyhedra share corners, edges and faces with one another and form sheets. All the bonds between cations and anions together form a three-dimensional network.

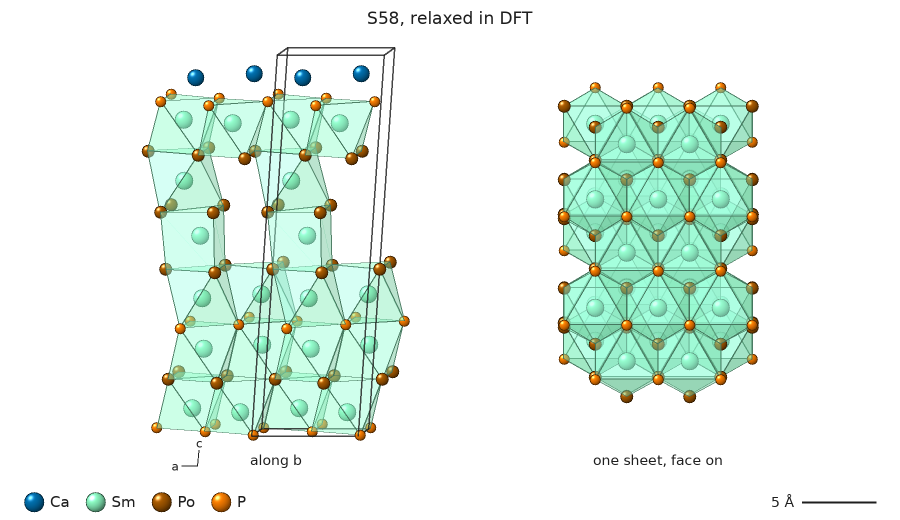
S58, relaxed in DFT, seen along b (left) and as one sheet, face on (right), with its conventional cell outlined. Polyhedra are drawn round Sm, and the bonds of Ca are left out.

Volume 31.22 Å³/atom. Energy +44.3 meV/atom above DFT's lowest, where the learned potential had +9.2 above its own lowest of these.
On the final k-mesh, 8×5×2, the largest force is 0.070 eV/Å.
It is a metal, with 0.157 states per eV and atom at the Fermi level, whose weight in the atoms' spheres is 48% Sm d and 43% Po p.
The relaxation and the bands in r²SCAN+rVV10 took 19747 s on 16 CPU cores (AMD EPYC).
The bands nearest the Fermi level, in eV from it:
Γ: -0.97 -0.67 -0.59 -0.50 -0.47 -0.28 -0.21 -0.12 0.33 0.44 0.46 0.57 1.06 1.16 1.18 1.44
Z: -1.66 -1.46 -1.39 -1.31 -1.23 -1.19 -1.06 -0.88 -0.83 0.96 0.97 1.24 1.24 1.51 1.56 1.75
D: -1.66 -1.46 -1.39 -1.30 -1.23 -1.20 -1.06 -0.88 -0.82 0.96 0.97 1.22 1.23 1.52 1.53 1.75
B: -0.94 -0.70 -0.67 -0.51 -0.50 -0.31 -0.21 -0.13 0.36 0.45 0.47 0.56 1.09 1.16 1.17 1.40
A: -1.22 -1.16 -1.06 -0.92 -0.89 -0.60 -0.53 -0.10 -0.07 0.14 0.18 1.02 1.06 1.26 1.33 1.45
E: -1.36 -1.30 -1.25 -1.08 -0.92 -0.70 -0.63 -0.42 -0.41 -0.20 -0.18 0.56 0.58 1.06 1.12 1.53
C_2: -1.36 -1.29 -1.24 -1.08 -0.92 -0.70 -0.64 -0.41 -0.41 -0.20 -0.18 0.55 0.56 1.09 1.14 1.54
Y_2: -1.21 -1.16 -1.05 -0.92 -0.90 -0.59 -0.53 -0.10 -0.07 0.13 0.19 1.01 1.07 1.27 1.35 1.53
0.5 of the way from Γ to Z: -1.33 -1.30 -1.22 -1.18 -1.09 -0.88 -0.66 -0.48 -0.33 0.50 1.11 1.21 1.34 1.41 1.45 1.72
0.5 of the way from Z to D: -1.66 -1.46 -1.39 -1.31 -1.23 -1.20 -1.06 -0.88 -0.83 0.96 0.97 1.23 1.24 1.52 1.54 1.75
0.5 of the way from D to B: -1.35 -1.29 -1.22 -1.18 -1.10 -0.88 -0.65 -0.47 -0.33 0.49 1.11 1.22 1.33 1.41 1.50 1.68
0.5 of the way from B to Γ: -0.96 -0.67 -0.62 -0.50 -0.50 -0.29 -0.21 -0.12 0.35 0.44 0.46 0.56 1.08 1.16 1.18 1.42
0.5 of the way from Γ to A: -1.07 -1.00 -0.81 -0.77 -0.59 -0.47 -0.36 -0.13 -0.11 0.22 0.41 0.68 1.14 1.18 1.47 1.48
0.5 of the way from A to E: -1.36 -1.26 -1.22 -1.17 -1.04 -0.81 -0.72 -0.59 -0.53 0.38 0.47 1.02 1.08 1.37 1.42 1.50
0.5 of the way from E to Z: -1.41 -1.35 -1.34 -1.26 -1.21 -0.91 -0.90 -0.79 -0.78 0.35 0.36 0.90 0.92 1.37 1.38 1.72
0.5 of the way from Z to C_2: -1.41 -1.35 -1.34 -1.26 -1.21 -0.91 -0.90 -0.79 -0.78 0.35 0.36 0.91 0.92 1.37 1.37 1.70
0.5 of the way from C_2 to Y_2: -1.35 -1.26 -1.22 -1.18 -1.04 -0.81 -0.72 -0.58 -0.53 0.39 0.47 1.01 1.07 1.37 1.41 1.50
0.5 of the way from Y_2 to Γ: -1.05 -0.99 -0.81 -0.78 -0.59 -0.47 -0.35 -0.13 -0.11 0.22 0.41 0.68 1.12 1.17 1.47 1.48
The density of states per eV and atom, smeared by 0.1 eV, against the energy in eV from the Fermi level. An orbital's share counts only what lies in the atoms' spheres. Energies with no states are left out. Columns: total, P p, Sm d, Po p.
-5.0: 0.03 0.00 0.00 0.01
-4.8: 0.09 0.00 0.00 0.03
-4.6: 0.22 0.00 0.01 0.06
-4.4: 0.20 0.00 0.01 0.06
-4.2: 0.28 0.01 0.02 0.07
-4.0: 0.42 0.01 0.03 0.11
-3.8: 0.46 0.01 0.03 0.12
-3.6: 0.52 0.02 0.04 0.13
-3.4: 0.58 0.03 0.04 0.13
-3.2: 0.71 0.04 0.06 0.14
-3.0: 0.94 0.06 0.09 0.18
-2.8: 1.02 0.06 0.11 0.23
-2.6: 1.17 0.08 0.13 0.23
-2.4: 0.98 0.08 0.09 0.17
-2.2: 1.12 0.10 0.12 0.18
-2.0: 1.11 0.10 0.12 0.20
-1.8: 0.99 0.09 0.09 0.19
-1.6: 0.99 0.09 0.11 0.19
-1.4: 1.15 0.11 0.12 0.21
-1.2: 1.01 0.09 0.10 0.21
-1.0: 0.61 0.02 0.06 0.20
-0.8: 0.51 0.01 0.05 0.18
-0.6: 0.41 0.01 0.04 0.16
-0.4: 0.37 0.01 0.04 0.15
-0.2: 0.21 0.00 0.04 0.07
0.0: 0.14 0.00 0.03 0.03
0.2: 0.19 0.00 0.07 0.03
0.4: 0.26 0.00 0.10 0.03
0.6: 0.20 0.00 0.08 0.01
0.8: 0.15 0.00 0.06 0.00
1.0: 0.33 0.00 0.13 0.01
1.2: 0.50 0.01 0.22 0.01
1.4: 0.61 0.01 0.26 0.02
1.6: 0.65 0.01 0.28 0.02
1.8: 0.80 0.01 0.36 0.03
2.0: 0.75 0.01 0.34 0.02
2.2: 0.76 0.01 0.35 0.02
2.4: 0.78 0.01 0.37 0.02
2.6: 0.75 0.01 0.38 0.02
2.8: 0.72 0.01 0.36 0.02
3.0: 0.97 0.01 0.49 0.03
3.2: 1.02 0.01 0.53 0.03

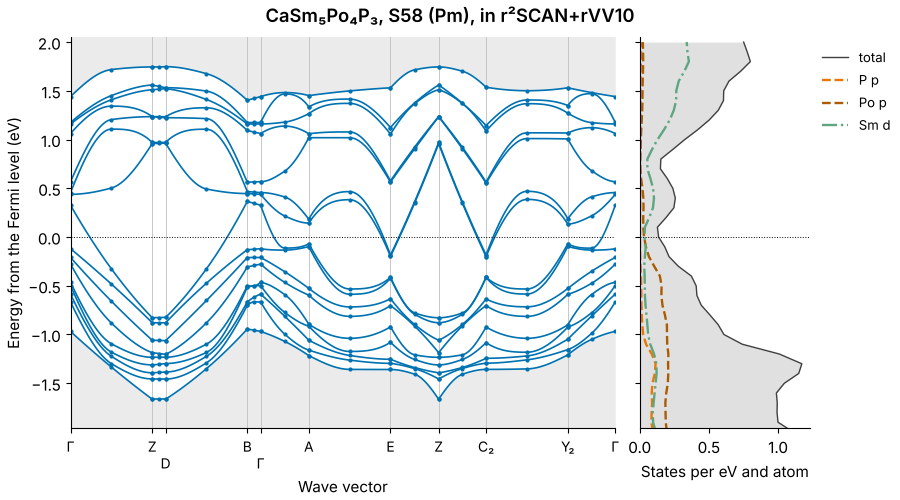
Bands and density of states of S58, in its cell of 26 atoms. It is a metal. Dots are calculated levels and lines join them in order of energy; only 16 bands round the Fermi level were kept, and any others lie in the grey areas.

S68, an ordered state, has 52 atoms in the cell that was calculated.
Its relaxation, from the learned potential's structure, with the volume in Å³/atom, the pressure in GPa, the largest force in eV/Å and the energy in meV/atom above the last step's:
28.905 +8.19 7.541 +299.63
29.440 +7.19 7.327 +292.26
29.726 +6.11 7.094 +260.28
30.016 +5.03 6.248 +221.71
30.147 +4.26 5.380 +182.41
30.218 +3.82 4.685 +147.71
30.249 +3.42 4.086 +115.62
30.435 +2.68 3.507 +82.65
30.856 +1.61 2.926 +55.01
30.933 +1.15 2.419 +36.54
30.929 +0.78 1.580 +17.26
30.929 +0.77 1.581 +17.25
31.504 +0.02 1.447 +19.28
31.051 +0.44 1.357 +11.58
31.072 +0.53 0.599 +3.39
31.105 +0.34 0.643 +2.13
31.159 +0.18 0.510 +1.16
31.267 -0.02 0.338 +0.96
31.372 -0.27 0.335 +0.97
31.193 +0.10 0.319 +1.32
31.174 +0.10 0.412 +1.21
31.298 -0.04 0.285 +0.67
31.167 +0.13 0.256 -0.12
31.145 +0.12 0.328 +0.86
31.265 -0.09 0.277 +0.47
31.222 -0.04 0.225 -0.10
31.188 +0.01 0.294 +0.03
31.228 -0.07 0.342 +0.42
31.172 +0.04 0.447 +0.32
31.194 -0.03 0.272 -0.27
31.182 +0.01 0.294 0.00
The relaxation didn't finish. Its last structure:
P1; a 7.340, b 8.509, c 26.062, α 90.0, β 85.2, γ 89.9
Ca 0.694 0.004 0.070
Ca 0.194 0.254 0.071
Ca 0.694 0.504 0.071
Ca 0.194 0.754 0.071
Sm 0.689 0.258 0.489
Sm 0.615 0.254 0.782
Sm 0.397 0.004 0.949
Sm 0.493 0.255 0.191
Sm 0.651 0.254 0.650
Sm 0.931 0.003 0.356
Sm 0.115 0.004 0.782
Sm 0.898 0.254 0.949
Sm 0.989 0.004 0.190
Sm 0.156 0.002 0.649
Sm 0.693 0.754 0.489
Sm 0.616 0.754 0.782
Sm 0.397 0.504 0.949
Sm 0.494 0.755 0.191
Sm 0.647 0.754 0.649
Sm 0.932 0.501 0.356
Sm 0.114 0.504 0.782
Sm 0.897 0.754 0.949
Sm 0.989 0.504 0.190
Sm 0.157 0.505 0.649
Po 0.257 0.254 0.862
Po 0.632 0.007 0.272
Po 0.539 0.006 0.420
Po 0.338 0.253 0.572
Po 0.757 0.004 0.863
Po 0.134 0.252 0.275
Po 0.074 0.249 0.433
Po 0.848 0.007 0.574
Po 0.257 0.754 0.862
Po 0.629 0.504 0.273
Po 0.536 0.510 0.419
Po 0.335 0.754 0.574
Po 0.757 0.504 0.863
Po 0.135 0.753 0.274
Po 0.076 0.749 0.432
Po 0.846 0.503 0.573
P 0.842 0.254 0.133
P 0.548 0.254 0.000
P 0.467 0.004 0.719
P 0.342 0.005 0.135
P 0.049 0.004 0.000
P 0.966 0.254 0.719
P 0.842 0.754 0.133
P 0.548 0.754 0.000
P 0.467 0.504 0.719
P 0.343 0.505 0.135
P 0.049 0.504 0.000
P 0.966 0.754 0.719
Ca has 6 P at 2.94–3.07 Å; Sm has 6 Po/P at 2.78–3.35 Å.
By those neighbours, the Ca polyhedra share edges with one another and form sheets; the Sm polyhedra share corners, edges and faces with one another and form sheets. All the bonds between cations and anions together form a three-dimensional network.

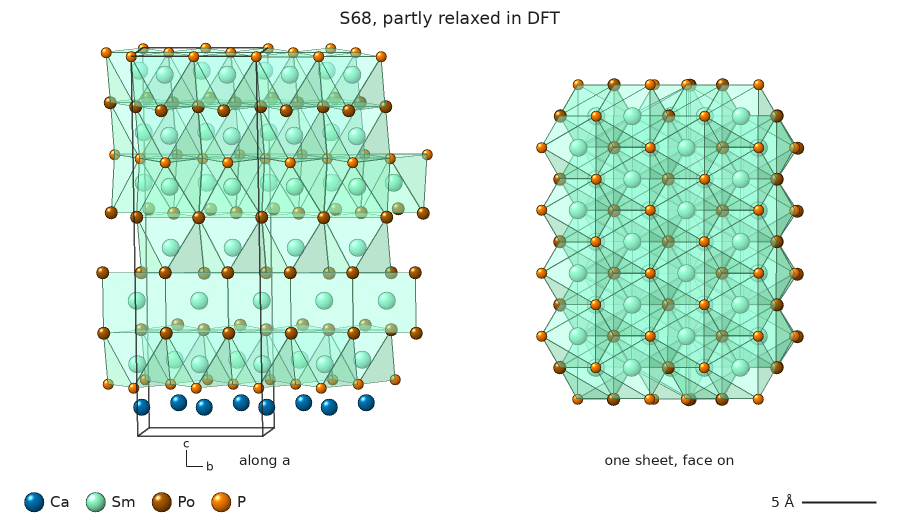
S68, partly relaxed in DFT, seen along a (left) and as one sheet, face on (right), with its conventional cell outlined. Polyhedra are drawn round Sm, and the bonds of Ca are left out.

Volume 31.19 Å³/atom. Energy +47.1 meV/atom above DFT's lowest, where the learned potential had +11.1 above its own lowest of these.
On the final k-mesh, 5×4×2, the largest force is 0.277 eV/Å.
It is a metal, with 0.193 states per eV and atom at the Fermi level, whose weight in the atoms' spheres is 48% Po p, 43% Sm d and 3% P p.
The relaxation and the bands in r²SCAN+rVV10 took 29025 s on 16 CPU cores (AMD EPYC), not counting earlier runs of it.
The density of states per eV and atom, smeared by 0.1 eV, against the energy in eV from the Fermi level. An orbital's share counts only what lies in the atoms' spheres. Energies with no states are left out. Columns: total, P p, Sm d, Po p.
-5.0: 0.02 0.00 0.00 0.01
-4.8: 0.08 0.00 0.00 0.02
-4.6: 0.21 0.00 0.01 0.06
-4.4: 0.20 0.00 0.01 0.05
-4.2: 0.27 0.01 0.02 0.07
-4.0: 0.40 0.01 0.03 0.11
-3.8: 0.43 0.01 0.03 0.11
-3.6: 0.50 0.02 0.04 0.13
-3.4: 0.57 0.03 0.04 0.13
-3.2: 0.69 0.04 0.05 0.14
-3.0: 0.86 0.05 0.08 0.16
-2.8: 0.98 0.06 0.11 0.20
-2.6: 1.18 0.08 0.14 0.24
-2.4: 1.00 0.07 0.10 0.21
-2.2: 1.20 0.10 0.12 0.22
-2.0: 1.07 0.10 0.11 0.18
-1.8: 0.97 0.09 0.09 0.17
-1.6: 0.99 0.09 0.10 0.19
-1.4: 1.10 0.10 0.12 0.20
-1.2: 1.07 0.10 0.11 0.20
-1.0: 0.58 0.03 0.06 0.18
-0.8: 0.44 0.01 0.04 0.16
-0.6: 0.41 0.01 0.04 0.15
-0.4: 0.52 0.01 0.05 0.19
-0.2: 0.31 0.01 0.05 0.11
0.0: 0.17 0.00 0.04 0.04
0.2: 0.18 0.00 0.07 0.02
0.4: 0.24 0.00 0.10 0.02
0.6: 0.18 0.00 0.07 0.01
0.8: 0.14 0.00 0.05 0.00
1.0: 0.31 0.00 0.12 0.01
1.2: 0.50 0.01 0.21 0.01
1.4: 0.56 0.01 0.25 0.02
1.6: 0.61 0.01 0.27 0.02
1.8: 0.74 0.01 0.33 0.02
2.0: 0.78 0.01 0.35 0.02
2.2: 0.78 0.01 0.36 0.02
2.4: 0.78 0.01 0.37 0.02
2.6: 0.74 0.01 0.37 0.02
2.8: 0.69 0.01 0.35 0.02
3.0: 0.85 0.01 0.43 0.03
3.2: 0.97 0.01 0.50 0.03

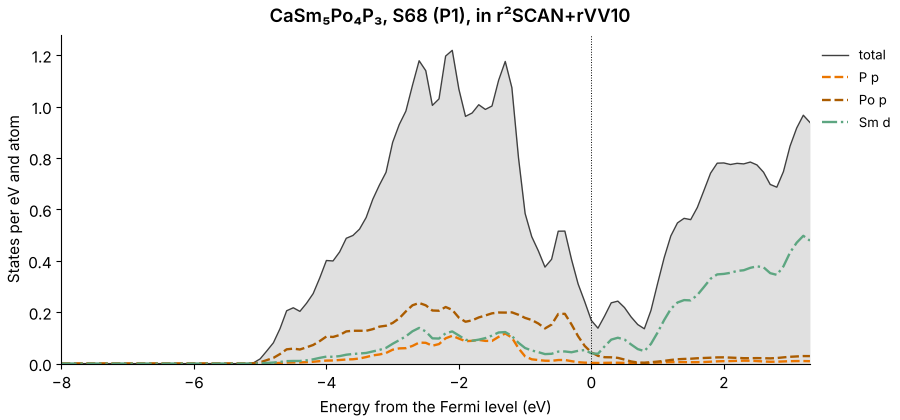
Density of states of S68, smeared by 0.1 eV. It is a metal. No bands along a path were calculated for this cell of 52 atoms.

S90, an ordered state, has 52 atoms in the cell that was calculated.
The relaxation didn't finish. Its last structure:
P1; a 4.242, b 14.672, c 26.535, α 100.4, β 90.0, γ 90.1
Ca 0.009 0.825 0.935
Ca 0.509 0.576 0.934
Ca 0.008 0.326 0.935
Ca 0.508 0.076 0.935
Sm 0.512 0.430 0.517
Sm 0.507 0.338 0.221
Sm 0.008 0.199 0.056
Sm 0.510 0.705 0.815
Sm 0.507 0.376 0.353
Sm 0.002 0.393 0.654
Sm 0.007 0.588 0.222
Sm 0.508 0.449 0.056
Sm 0.007 0.452 0.814
Sm 0.006 0.628 0.352
Sm 0.004 0.855 0.511
Sm 0.507 0.837 0.223
Sm 0.009 0.699 0.056
Sm 0.506 0.206 0.816
Sm 0.510 0.882 0.355
Sm 0.012 0.904 0.658
Sm 0.008 0.088 0.222
Sm 0.508 0.949 0.056
Sm 0.008 0.951 0.816
Sm 0.004 0.131 0.355
Po 0.508 0.143 0.142
Po 0.011 0.757 0.732
Po 0.507 0.237 0.430
Po 0.009 0.489 0.430
Po 0.009 0.394 0.142
Po 0.504 0.514 0.730
Po 0.502 0.274 0.584
Po 0.021 0.546 0.585
Po 0.512 0.644 0.142
Po 0.004 0.254 0.733
Po 0.506 0.735 0.430
Po 0.014 0.992 0.430
Po 0.007 0.894 0.142
Po 0.511 0.016 0.732
Po 0.499 0.779 0.584
Po 0.012 0.045 0.582
P 0.508 0.889 0.872
P 0.508 0.266 0.005
P 0.007 0.275 0.284
P 0.009 0.638 0.870
P 0.008 0.016 0.005
P 0.507 0.525 0.285
P 0.508 0.390 0.872
P 0.509 0.765 0.005
P 0.008 0.774 0.285
P 0.007 0.138 0.871
P 0.009 0.516 0.004
P 0.507 0.024 0.285
Ca has 6 P at 2.93–3.06 Å; Sm has 6 Po/P at 2.78–3.38 Å.
By those neighbours, the Ca polyhedra share edges with one another and form sheets; the Sm polyhedra share corners, edges and faces with one another and form sheets. All the bonds between cations and anions together form a three-dimensional network.
Volume 31.23 Å³/atom. Energy +52.3 meV/atom above DFT's lowest, where the learned potential had +13.4 above its own lowest of these.
On the final k-mesh, 8×3×2, the largest force is 0.173 eV/Å.
It is a metal, with 0.177 states per eV and atom at the Fermi level, whose weight in the atoms' spheres is 52% Sm d and 39% Po p.
The relaxation and the bands in r²SCAN+rVV10 took 20269 s on 16 CPU cores (AMD EPYC), not counting earlier runs of it.
